# The electronic structure of AlAsXeO5, state by state

The nominal charges in AlAsXeO5 are Al +3, As +5, Xe +2 and O -2. A search with a learned interatomic potential found its low states, of which a few were chosen to stand for the rest. The states were relaxed in DFT (VASP 6.6.1, r²SCAN+rVV10, PAW, a cutoff of 600 eV, no spin-orbit coupling and no U), keeping their symmetry. They were picked by the potential's energies, as the lowest states of the close polymorphs and of some unlike ones, so some low states are left out. The relaxations used a coarser k-mesh than the final energies and bands. Spins started parallel, so other magnetic orders weren't tried here. A structure is given by its space group, its conventional cell in Å and degrees, and one atom of each site, with its Wyckoff position and fractional coordinates. Wave vectors and meshes refer to the primitive cell that was calculated, which isn't always the one printed. An atom's neighbours are those within 1.2 times the distance of its nearest, with each distance scaled by the two atoms' covalent radii, and any within the sum of those radii.

S1, an ordered state, has 64 atoms in the cell that was calculated.
Its relaxation, from the learned potential's structure, with the volume in Å³/atom, the pressure in GPa, the largest force in eV/Å and the energy in meV/atom above the last step's:
19.926 +0.83 0.332 +1.03
19.694 +1.10 0.337 +1.09
19.794 +0.15 0.075 +0.06
19.740 -0.02 0.031 0.00
Relaxed:
P1; a 5.538, b 9.605, c 24.302, α 100.3, β 96.5, γ 90.0
Al 0.003 0.983 0.528
Al 0.734 0.403 0.981
Al 0.305 0.300 0.123
Al 0.433 0.086 0.386
Al 0.504 0.483 0.529
Al 0.234 0.903 0.980
Al 0.805 0.800 0.122
Al 0.933 0.586 0.386
As 0.504 0.151 0.529
As 0.234 0.235 0.980
As 0.806 0.468 0.124
As 0.932 0.918 0.385
As 0.004 0.650 0.530
As 0.734 0.736 0.979
As 0.306 0.967 0.123
As 0.433 0.418 0.385
Xe 0.602 0.526 0.718
Xe 0.136 0.860 0.790
Xe 0.086 0.210 0.690
Xe 0.651 0.176 0.819
Xe 0.568 0.885 0.656
Xe 0.169 0.500 0.852
Xe 0.869 0.193 0.254
Xe 0.369 0.693 0.254
O 0.469 0.120 0.459
O 0.757 0.090 0.026
O 0.269 0.266 0.050
O 0.466 0.307 0.956
O 0.977 0.306 0.956
O 0.222 0.062 0.954
O 0.271 0.080 0.553
O 0.761 0.080 0.553
O 0.516 0.324 0.554
O 0.981 0.296 0.482
O 0.771 0.437 0.054
O 0.455 0.773 0.432
O 0.967 0.949 0.455
O 0.165 0.989 0.360
O 0.676 0.989 0.360
O 0.920 0.744 0.360
O 0.573 0.397 0.148
O 0.062 0.397 0.148
O 0.818 0.642 0.148
O 0.283 0.613 0.077
O 0.969 0.619 0.459
O 0.257 0.590 0.026
O 0.770 0.767 0.049
O 0.966 0.807 0.954
O 0.478 0.806 0.955
O 0.722 0.562 0.955
O 0.772 0.580 0.554
O 0.260 0.579 0.554
O 0.016 0.824 0.554
O 0.481 0.796 0.483
O 0.270 0.936 0.053
O 0.955 0.272 0.431
O 0.468 0.450 0.456
O 0.665 0.489 0.361
O 0.176 0.489 0.361
O 0.420 0.245 0.361
O 0.073 0.897 0.147
O 0.562 0.897 0.147
O 0.318 0.141 0.148
O 0.783 0.113 0.077
Al has 4 O at 1.73–1.74 Å; As has 4 O at 1.67 Å; O–O contacts of 1.21 Å.
By those neighbours, no two Al share an anion; no two As share an anion; no two Xe share an anion. All the bonds between cations and anions together form isolated groups and sheets.

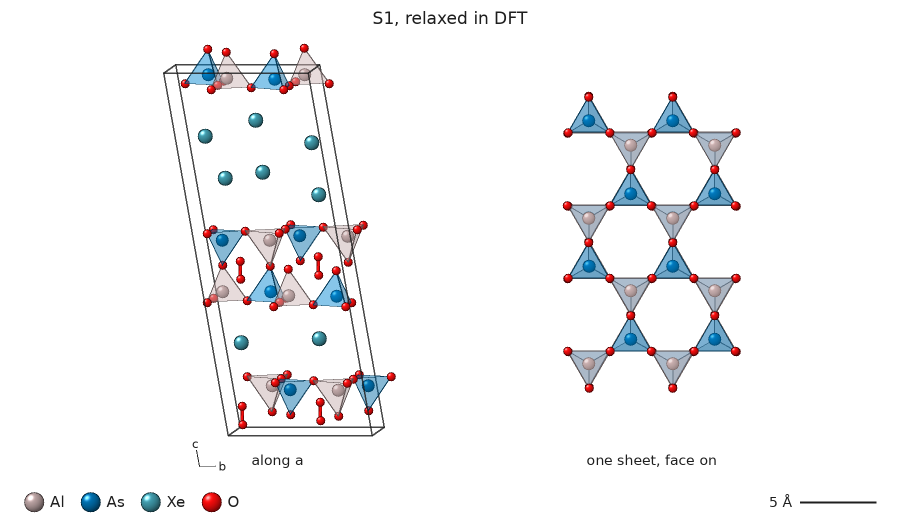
S1, relaxed in DFT, seen along a (left) and as one sheet, face on (right), with its conventional cell outlined. Polyhedra are drawn round Al and As.

Volume 19.74 Å³/atom. Energy 0.0 meV/atom above DFT's lowest, where the learned potential had 0.0 above its own lowest of these.
On the final k-mesh, 4×3×1, the largest force is 0.026 eV/Å.
The gap is 2.04 eV, and direct to within 0.005 eV.
The valence top lies at k = (0.000, 0.000, 0.000) in the calculated cell's axes in the up spin, and is 99% Xe p. Its inverse masses along x, y and z are 0.28, 1.03 and 0.00 per electron mass.
The conduction bottom lies at k = (0.500, 0.333, 0.000) in the calculated cell's axes in the down spin, and is 98% O p, 2-fold degenerate or nearly so. Its inverse masses along x, y and z, as a mean over those bands, are 0.09, 0.04 and 0.00 per electron mass.
The net moment's size is 8.00 μB for the 64 atoms, with O 0.00 to 0.86 in the atoms' spheres.
The relaxation and the bands in r²SCAN+rVV10 took 12265 s on 16 CPU cores (AMD EPYC).
The density of states per eV and atom, smeared by 0.1 eV, against the energy in eV from the valence top. An orbital's share counts only what lies in the atoms' spheres. Energies with no states are left out. Columns: total, O p, As s, As p, As d, Xe p, up, down.
-8.0: 0.35 0.28 0.00 0.00 0.00 0.00 0.35 0.00
-7.8: 0.17 0.14 0.00 0.00 0.00 0.00 0.17 0.00
-7.6: 0.03 0.01 0.00 0.00 0.00 0.00 0.01 0.01
-7.4: 0.24 0.13 0.00 0.05 0.00 0.00 0.12 0.12
-7.2: 0.30 0.17 0.00 0.07 0.01 0.00 0.15 0.15
-7.0: 0.19 0.13 0.00 0.02 0.00 0.00 0.04 0.15
-6.8: 0.22 0.16 0.00 0.01 0.00 0.00 0.02 0.20
-6.6: 0.09 0.05 0.00 0.02 0.00 0.00 0.04 0.05
-6.4: 0.26 0.15 0.00 0.06 0.01 0.00 0.13 0.13
-6.2: 0.68 0.41 0.00 0.16 0.01 0.00 0.31 0.38
-6.0: 0.70 0.43 0.00 0.14 0.01 0.00 0.28 0.43
-5.8: 0.52 0.34 0.00 0.07 0.00 0.00 0.16 0.36
-5.6: 0.51 0.32 0.00 0.09 0.01 0.00 0.24 0.27
-5.4: 0.73 0.46 0.00 0.17 0.01 0.00 0.34 0.39
-5.2: 0.23 0.14 0.00 0.05 0.00 0.00 0.06 0.17
-3.8: 0.11 0.07 0.00 0.00 0.01 0.00 0.07 0.04
-3.6: 0.75 0.45 0.00 0.00 0.04 0.00 0.42 0.33
-3.4: 0.63 0.38 0.00 0.01 0.03 0.00 0.30 0.34
-3.2: 0.37 0.22 0.00 0.00 0.02 0.00 0.15 0.22
-3.0: 0.14 0.09 0.00 0.00 0.01 0.00 0.08 0.06
-2.8: 0.52 0.32 0.00 0.00 0.03 0.01 0.28 0.25
-2.6: 0.52 0.33 0.00 0.00 0.03 0.01 0.28 0.24
-2.4: 1.16 0.78 0.00 0.01 0.06 0.02 0.62 0.54
-2.2: 1.84 1.25 0.00 0.01 0.10 0.03 0.86 0.99
-2.0: 0.39 0.27 0.00 0.00 0.01 0.01 0.18 0.21
-1.8: 0.93 0.65 0.00 0.00 0.02 0.02 0.47 0.46
-1.6: 0.83 0.48 0.00 0.00 0.01 0.11 0.43 0.40
-1.4: 1.24 0.70 0.00 0.00 0.01 0.19 0.63 0.61
-1.2: 1.36 0.85 0.00 0.00 0.01 0.17 0.86 0.51
-1.0: 0.76 0.41 0.00 0.00 0.00 0.16 0.49 0.28
-0.8: 0.59 0.10 0.00 0.00 0.00 0.32 0.29 0.30
-0.6: 1.15 0.07 0.00 0.00 0.00 0.74 0.58 0.57
-0.4: 0.55 0.02 0.00 0.00 0.00 0.38 0.28 0.28
-0.2: 0.38 0.00 0.00 0.00 0.00 0.28 0.19 0.19
0.0: 0.12 0.00 0.00 0.00 0.00 0.09 0.06 0.06
1.8: 0.01 0.01 0.00 0.00 0.00 0.00 0.00 0.01
2.0: 0.35 0.27 0.00 0.00 0.00 0.00 0.00 0.35
2.2: 0.25 0.19 0.00 0.00 0.00 0.00 0.00 0.25
4.2: 0.01 0.00 0.00 0.00 0.00 0.00 0.01 0.00
4.4: 0.02 0.00 0.00 0.00 0.00 0.00 0.01 0.01
4.6: 0.04 0.01 0.01 0.00 0.00 0.00 0.02 0.02
4.8: 0.05 0.01 0.01 0.00 0.00 0.00 0.03 0.03
5.0: 0.09 0.02 0.02 0.00 0.00 0.00 0.04 0.04
5.2: 0.08 0.02 0.02 0.00 0.00 0.00 0.04 0.04
5.4: 0.10 0.03 0.02 0.00 0.00 0.00 0.05 0.05
5.6: 0.21 0.06 0.04 0.00 0.00 0.00 0.11 0.10
5.8: 0.24 0.07 0.05 0.00 0.00 0.00 0.11 0.13
6.0: 0.23 0.08 0.05 0.00 0.00 0.00 0.12 0.11
6.2: 0.17 0.06 0.04 0.00 0.00 0.00 0.08 0.10
6.4: 0.01 0.00 0.00 0.00 0.00 0.00 0.00 0.00
7.2: 0.01 0.00 0.00 0.00 0.00 0.00 0.01 0.01
7.4: 0.03 0.00 0.00 0.00 0.00 0.00 0.02 0.01
7.6: 0.12 0.01 0.00 0.01 0.00 0.00 0.07 0.05
7.8: 0.33 0.03 0.01 0.03 0.01 0.00 0.18 0.14
8.0: 0.44 0.04 0.01 0.05 0.01 0.01 0.22 0.22
8.2: 0.45 0.04 0.01 0.04 0.01 0.01 0.23 0.22
8.4: 0.44 0.05 0.01 0.04 0.01 0.01 0.23 0.20
8.6: 0.52 0.06 0.01 0.05 0.02 0.01 0.29 0.23
8.8: 0.61 0.08 0.01 0.06 0.03 0.01 0.29 0.31
9.0: 0.67 0.10 0.01 0.08 0.04 0.01 0.34 0.33
9.2: 0.72 0.11 0.01 0.09 0.04 0.01 0.36 0.36
9.4: 0.71 0.11 0.01 0.09 0.04 0.01 0.36 0.35
9.6: 0.77 0.12 0.01 0.10 0.05 0.01 0.38 0.39
9.8: 0.59 0.08 0.01 0.06 0.03 0.01 0.27 0.32
10.0: 0.48 0.05 0.01 0.04 0.02 0.01 0.24 0.24
10.2: 0.46 0.04 0.00 0.04 0.02 0.01 0.24 0.22
10.4: 0.47 0.05 0.00 0.03 0.02 0.01 0.23 0.24

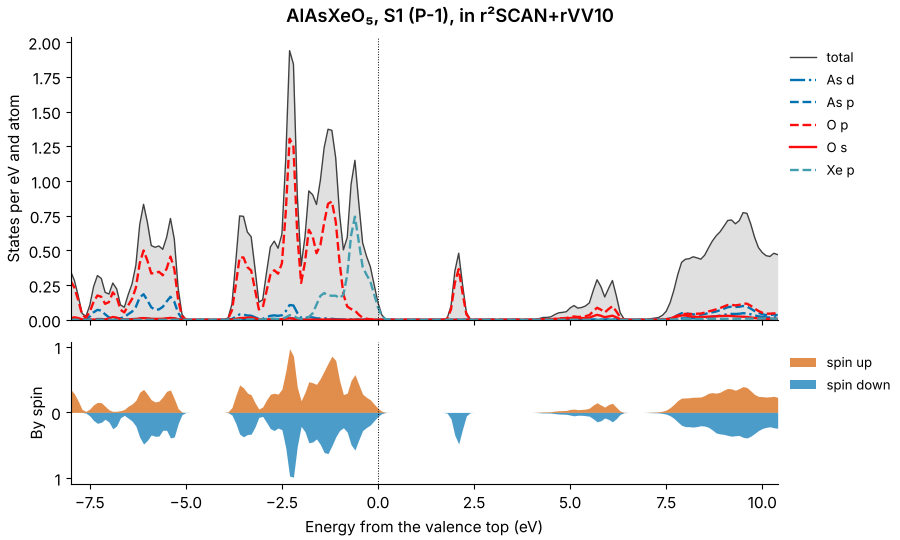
Density of states of S1, smeared by 0.1 eV. The gap on the k-mesh is 2.04 eV. The valence top has most weight on Xe p, and the conduction bottom on O p. No bands along a path were calculated for this cell of 64 atoms.

S109, an ordered state, has 16 atoms in the cell that was calculated.
Relaxed:
P1; a 5.533, b 5.533, c 14.660, α 89.9, β 79.1, γ 60.0
Al 0.925 0.036 0.119
Al 0.748 0.627 0.882
As 0.591 0.704 0.120
As 0.082 0.959 0.881
Xe 0.740 0.135 0.394
Xe 0.269 0.870 0.601
O 0.668 0.666 0.004
O 0.364 0.318 0.958
O 0.005 0.997 0.997
O 0.947 0.272 0.840
O 0.945 0.784 0.840
O 0.435 0.782 0.840
O 0.728 0.391 0.161
O 0.726 0.881 0.161
O 0.238 0.879 0.161
O 0.308 0.345 0.043
Al has 4 O at 1.73–1.74 Å; As has 4 O at 1.67 Å; O–O contacts of 1.21 Å.
By those neighbours, no two Al share an anion; no two As share an anion; no two Xe share an anion. All the bonds between cations and anions together form isolated groups and sheets.
Volume 23.72 Å³/atom. Energy +11.9 meV/atom above DFT's lowest, where the learned potential had +9.1 above its own lowest of these.
On the final k-mesh, 5×5×2, the largest force is 0.015 eV/Å.
The gap is 2.54 eV, and the smallest direct one 2.56 eV.
The valence top lies at k = (-0.200, 0.200, 0.500) in the calculated cell's axes in the down spin, and is 94% Xe p and 5% O p. Its inverse masses along x, y and z are 0.10, 0.10 and 0.09 per electron mass.
The conduction bottom lies at Y in the down spin, and is 98% O p. Its inverse masses along x, y and z are 0.09, 0.08 and 0.01 per electron mass.
The net moment's size is 2.00 μB for the 16 atoms, with O 0.00 to 0.86 in the atoms' spheres.
The relaxation and the bands in r²SCAN+rVV10 took 4451 s on 16 CPU cores (Intel(R) Xeon(R) Processor).

S111, an ordered state, has 48 atoms in the cell that was calculated.
Relaxed:
P1; a 5.667, b 13.244, c 13.664, α 80.1, β 90.0, γ 77.7
Al 0.318 0.287 0.903
Al 0.515 0.890 0.135
Al 0.668 0.588 0.969
Al 0.841 0.241 0.136
Al 0.975 0.971 0.907
Al 0.168 0.589 0.192
As 0.964 0.993 0.146
As 0.441 0.038 0.911
As 0.285 0.353 0.126
As 0.787 0.350 0.900
As 0.647 0.630 0.191
As 0.108 0.709 0.967
Xe 0.415 0.091 0.373
Xe 0.984 0.952 0.610
Xe 0.794 0.332 0.411
Xe 0.353 0.215 0.639
Xe 0.575 0.771 0.437
Xe 0.196 0.534 0.500
O 0.586 0.756 0.138
O 0.692 0.025 0.844
O 0.238 0.926 0.191
O 0.699 0.525 0.682
O 0.385 0.153 0.952
O 0.489 0.939 0.008
O 0.202 0.026 0.845
O 0.951 0.015 0.021
O 0.541 0.830 0.768
O 0.754 0.927 0.191
O 0.908 0.108 0.184
O 0.040 0.328 0.836
O 0.556 0.293 0.179
O 0.149 0.638 0.727
O 0.722 0.472 0.922
O 0.832 0.262 0.007
O 0.558 0.327 0.836
O 0.284 0.356 0.003
O 0.739 0.447 0.645
O 0.070 0.295 0.179
O 0.226 0.477 0.140
O 0.377 0.657 0.927
O 0.905 0.599 0.261
O 0.592 0.756 0.726
O 0.043 0.836 0.918
O 0.115 0.695 0.092
O 0.892 0.656 0.927
O 0.682 0.558 0.100
O 0.188 0.547 0.768
O 0.419 0.600 0.261
Al has 4 O at 1.72–1.77 Å; As has 4 O at 1.66–1.69 Å; O–O contacts of 1.21 Å.
By those neighbours, no two Al share an anion; no two As share an anion; no two Xe share an anion. All the bonds between cations and anions together form isolated groups and sheets.
Volume 20.54 Å³/atom. Energy +11.7 meV/atom above DFT's lowest, where the learned potential had +10.1 above its own lowest of these.
On the final k-mesh, 4×2×2, the largest force is 0.041 eV/Å.
The gap is 2.97 eV, and the smallest direct one 3.67 eV.
The valence top lies at k = (0.000, 0.000, 0.000) in the calculated cell's axes in the up spin, and is 98% O p. Its inverse masses along x, y and z are 0.14, 0.00 and 0.00 per electron mass.
The conduction bottom lies at k = (0.000, 0.000, 0.000) in the calculated cell's axes in the down spin, and is 98% O p. Its inverse masses along x, y and z are 0.06, 0.00 and 0.00 per electron mass.
The net moment's size is 6.00 μB for the 48 atoms, with O 0.00 to 0.88 in the atoms' spheres.
The relaxation and the bands in r²SCAN+rVV10 took 11821 s on 16 CPU cores (AMD EPYC).

S123, an ordered state, has 48 atoms in the cell that was calculated.
Relaxed:
P1; a 5.648, b 13.228, c 14.044, α 91.4, β 100.1, γ 102.2
Al 0.363 0.717 0.908
Al 0.638 0.085 0.133
Al 0.698 0.407 0.970
Al 0.972 0.735 0.134
Al 0.016 0.033 0.910
Al 0.283 0.384 0.189
As 0.089 0.981 0.141
As 0.485 0.966 0.914
As 0.415 0.627 0.125
As 0.829 0.653 0.904
As 0.760 0.339 0.189
As 0.139 0.288 0.969
Xe 0.662 0.869 0.381
Xe 0.887 0.070 0.636
Xe 0.054 0.620 0.396
Xe 0.268 0.821 0.641
Xe 0.309 0.130 0.416
Xe 0.953 0.350 0.518
O 0.670 0.218 0.141
O 0.223 0.987 0.849
O 0.916 0.053 0.184
O 0.719 0.565 0.651
O 0.441 0.846 0.955
O 0.575 0.054 0.008
O 0.710 0.985 0.849
O 0.038 0.974 0.020
O 0.500 0.199 0.764
O 0.389 0.028 0.186
O 0.007 0.862 0.179
O 0.579 0.688 0.842
O 0.250 0.698 0.176
O 0.065 0.447 0.767
O 0.774 0.528 0.924
O 0.918 0.728 0.008
O 0.061 0.682 0.842
O 0.374 0.636 0.004
O 0.606 0.611 0.593
O 0.714 0.663 0.175
O 0.309 0.503 0.141
O 0.883 0.331 0.929
O 0.560 0.365 0.257
O 0.514 0.280 0.726
O 0.095 0.167 0.923
O 0.193 0.289 0.091
O 0.381 0.358 0.929
O 0.758 0.419 0.097
O 0.257 0.490 0.745
O 0.044 0.361 0.256
Al has 4 O at 1.72–1.77 Å; As has 4 O at 1.66–1.69 Å; O–O contacts of 1.21 Å.
By those neighbours, no two Al share an anion; no two As share an anion; no two Xe share an anion. All the bonds between cations and anions together form isolated groups and sheets.
Volume 20.99 Å³/atom. Energy +14.3 meV/atom above DFT's lowest, where the learned potential had +11.6 above its own lowest of these.
On the final k-mesh, 4×2×2, the largest force is 0.016 eV/Å.
The gap is 3.13 eV, and the smallest direct one 3.71 eV.
The valence top lies at k = (0.000, 0.000, 0.500) in the calculated cell's axes in the up spin, and is 98% O p. Its inverse masses along x, y and z are 0.03, 0.01 and 0.01 per electron mass.
The conduction bottom lies at k = (0.000, 0.500, 0.000) in the calculated cell's axes in the down spin, and is 98% O p. Its inverse masses along x, y and z are 0.16, 0.03 and 0.00 per electron mass.
The net moment's size is 6.00 μB for the 48 atoms, with O 0.00 to 0.87 in the atoms' spheres.
The relaxation and the bands in r²SCAN+rVV10 took 19495 s on 16 CPU cores (AMD EPYC).

S147, an ordered state, has 64 atoms in the cell that was calculated.
Relaxed:
P1; a 5.648, b 16.630, c 17.234, α 61.3, β 90.0, γ 80.5
Al 0.504 0.032 0.271
Al 0.602 0.884 0.591
Al 0.002 0.102 0.968
Al 0.106 0.819 0.851
Al 0.506 0.034 0.770
Al 0.606 0.888 0.088
Al 0.002 0.097 0.469
Al 0.104 0.818 0.349
As 0.106 0.887 0.005
As 0.502 0.098 0.427
As 0.606 0.819 0.809
As 0.003 0.034 0.186
As 0.102 0.882 0.506
As 0.502 0.103 0.924
As 0.603 0.820 0.305
As 0.007 0.032 0.686
Xe 0.723 0.619 0.222
Xe 0.849 0.351 0.431
Xe 0.233 0.616 0.770
Xe 0.325 0.392 0.230
Xe 0.728 0.623 0.581
Xe 0.759 0.525 0.014
Xe 0.267 0.523 0.458
Xe 0.844 0.386 0.860
O 0.577 0.854 0.701
O 0.226 0.161 0.415
O 0.897 0.841 0.579
O 0.870 0.238 0.230
O 0.532 0.064 0.351
O 0.546 0.010 0.027
O 0.713 0.161 0.419
O 0.052 0.005 0.951
O 0.361 0.241 0.036
O 0.388 0.844 0.053
O 0.071 0.854 0.931
O 0.722 0.076 0.197
O 0.395 0.756 0.860
O 0.425 0.285 0.068
O 0.033 0.067 0.080
O 0.061 0.915 0.744
O 0.208 0.075 0.220
O 0.560 0.912 0.825
O 0.927 0.271 0.154
O 0.880 0.756 0.855
O 0.570 0.862 0.196
O 0.226 0.165 0.912
O 0.905 0.846 0.080
O 0.831 0.244 0.730
O 0.533 0.069 0.848
O 0.546 0.006 0.530
O 0.713 0.165 0.918
O 0.049 0.000 0.452
O 0.397 0.225 0.546
O 0.380 0.840 0.559
O 0.080 0.846 0.433
O 0.727 0.075 0.697
O 0.392 0.756 0.353
O 0.408 0.260 0.593
O 0.034 0.062 0.581
O 0.055 0.917 0.242
O 0.211 0.076 0.718
O 0.561 0.910 0.326
O 0.920 0.289 0.662
O 0.878 0.756 0.350
Al has 4 O at 1.72–1.77 Å; As has 4 O at 1.65–1.69 Å; O–O contacts of 1.21 Å.
By those neighbours, no two Al share an anion; no two As share an anion; no two Xe share an anion. All the bonds between cations and anions together form isolated groups and sheets.
Volume 21.79 Å³/atom. Energy +16.9 meV/atom above DFT's lowest, where the learned potential had +13.6 above its own lowest of these.
On the final k-mesh, 4×2×2, the largest force is 0.029 eV/Å.
The gap is 2.99 eV, and the smallest direct one 3.75 eV.
The valence top lies at k = (0.000, 0.000, 0.000) in the calculated cell's axes in the up spin, and is 98% O p. Its inverse masses along x, y and z are 0.15, 0.00 and 0.00 per electron mass.
The conduction bottom lies at k = (0.000, 0.000, 0.500) in the calculated cell's axes in the down spin, and is 98% O p. Its inverse masses along x, y and z are 0.19, 0.01 and 0.04 per electron mass.
The net moment's size is 8.00 μB for the 64 atoms, with O 0.00 to 0.87 in the atoms' spheres.
The relaxation and the bands in r²SCAN+rVV10 took 23154 s on 16 CPU cores (AMD EPYC).

S16, an ordered state, has 64 atoms in the cell that was calculated.
Its relaxation, from the learned potential's structure, with the volume in Å³/atom, the pressure in GPa, the largest force in eV/Å and the energy in meV/atom above the last step's:
21.074 +0.76 0.330 +1.26
20.837 +0.98 0.337 +1.28
20.897 +0.15 0.080 +0.10
20.762 0.00 0.040 0.00
Relaxed:
P1; a 5.535, b 9.586, c 25.042, α 90.3, β 90.0, γ 90.0
Al 0.815 0.842 0.518
Al 0.322 0.657 0.999
Al 0.822 0.825 0.134
Al 0.315 0.674 0.383
Al 0.316 0.342 0.518
Al 0.821 0.157 0.998
Al 0.323 0.325 0.133
Al 0.815 0.174 0.383
As 0.315 0.676 0.519
As 0.821 0.823 0.998
As 0.323 0.659 0.135
As 0.815 0.840 0.382
As 0.815 0.176 0.519
As 0.322 0.323 0.997
As 0.822 0.159 0.134
As 0.316 0.340 0.382
Xe 0.312 0.321 0.762
Xe 0.324 0.982 0.874
Xe 0.812 0.500 0.645
Xe 0.824 0.843 0.755
Xe 0.817 0.501 0.872
Xe 0.319 0.011 0.641
Xe 0.319 0.000 0.258
Xe 0.819 0.500 0.258
O 0.316 0.675 0.452
O 0.321 0.991 0.042
O 0.821 0.823 0.064
O 0.577 0.742 0.974
O 0.066 0.742 0.975
O 0.822 0.986 0.975
O 0.560 0.757 0.542
O 0.071 0.757 0.542
O 0.315 0.513 0.542
O 0.815 0.509 0.474
O 0.323 0.658 0.068
O 0.315 0.008 0.426
O 0.815 0.841 0.448
O 0.571 0.759 0.359
O 0.060 0.758 0.359
O 0.816 0.003 0.359
O 0.567 0.740 0.158
O 0.078 0.740 0.158
O 0.322 0.496 0.157
O 0.823 0.491 0.090
O 0.815 0.175 0.452
O 0.823 0.491 0.042
O 0.325 0.323 0.064
O 0.077 0.242 0.974
O 0.566 0.242 0.973
O 0.320 0.486 0.975
O 0.060 0.258 0.542
O 0.571 0.257 0.542
O 0.816 0.013 0.542
O 0.315 0.008 0.474
O 0.820 0.159 0.068
O 0.816 0.508 0.426
O 0.316 0.342 0.448
O 0.071 0.258 0.359
O 0.560 0.258 0.359
O 0.315 0.503 0.359
O 0.067 0.240 0.157
O 0.578 0.240 0.158
O 0.823 0.996 0.157
O 0.321 0.991 0.090
Al has 4 O at 1.73–1.74 Å; As has 4 O at 1.67 Å; O–O contacts of 1.21 Å.
By those neighbours, no two Al share an anion; no two As share an anion; no two Xe share an anion. All the bonds between cations and anions together form isolated groups and sheets.

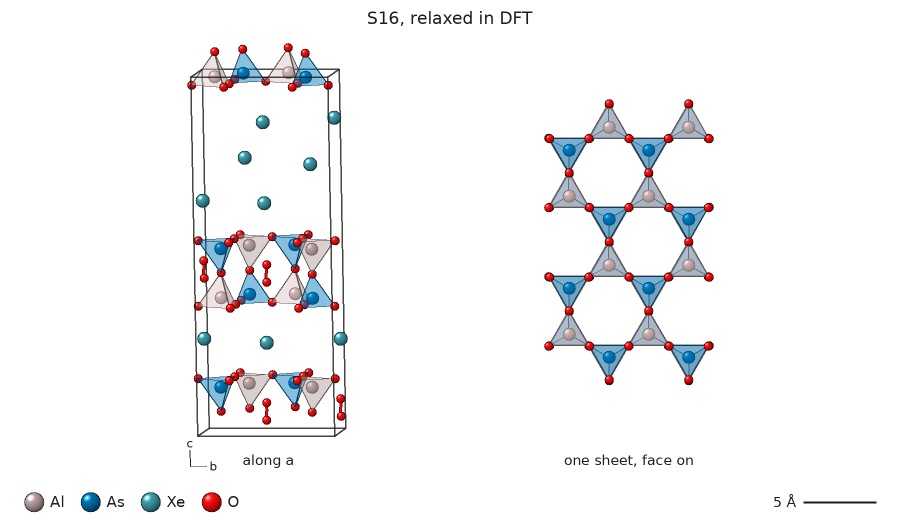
S16, relaxed in DFT, seen along a (left) and as one sheet, face on (right), with its conventional cell outlined. Polyhedra are drawn round Al and As.

Volume 20.76 Å³/atom. Energy +1.2 meV/atom above DFT's lowest, where the learned potential had +1.0 above its own lowest of these.
On the final k-mesh, 4×3×1, the largest force is 0.051 eV/Å.
The gap is 2.33 eV, and the smallest direct one 2.35 eV.
The valence top lies at k = (0.250, 0.000, 0.000) in the calculated cell's axes in the down spin, and is 97% Xe p. Its inverse masses along x, y and z are 0.10, 0.06 and 0.00 per electron mass.
The conduction bottom lies at k = (0.000, 0.000, 0.000) in the calculated cell's axes in the down spin, and is 98% O p, 2-fold degenerate or nearly so. Its inverse masses along x, y and z, as a mean over those bands, are 0.07, 0.10 and 0.00 per electron mass.
The net moment's size is 8.00 μB for the 64 atoms, with O 0.00 to 0.86 in the atoms' spheres.
The relaxation and the bands in r²SCAN+rVV10 took 19144 s on 16 CPU cores (AMD EPYC).
The bands nearest the valence top, in eV from it, for the up spin:
Γ: -0.28 -0.27 -0.18 -0.17 -0.11 -0.07 -0.05 -0.03 4.58 4.69 5.36 5.47 6.04 6.05 6.38 6.39
X: -0.27 -0.27 -0.15 -0.13 -0.06 -0.03 -0.02 0.00 6.08 6.08 6.09 6.09 6.43 6.44 6.44 6.45
Y: -0.28 -0.27 -0.18 -0.17 -0.11 -0.07 -0.05 -0.03 4.58 4.68 5.37 5.46 6.04 6.05 6.38 6.39
Z: -0.28 -0.28 -0.15 -0.14 -0.12 -0.11 -0.03 -0.01 5.25 5.25 5.31 5.32 5.89 5.89 5.95 5.95
R_2: -0.26 -0.26 -0.12 -0.11 -0.07 -0.04 -0.04 -0.02 6.04 6.04 6.05 6.06 6.38 6.39 6.39 6.40
T_2: -0.28 -0.28 -0.15 -0.14 -0.12 -0.11 -0.03 -0.01 5.25 5.26 5.31 5.31 5.90 5.90 5.95 5.95
U_2: -0.26 -0.26 -0.12 -0.11 -0.07 -0.04 -0.04 -0.02 6.04 6.04 6.05 6.06 6.38 6.39 6.39 6.40
V_2: -0.27 -0.27 -0.15 -0.13 -0.06 -0.03 -0.02 0.00 6.08 6.08 6.09 6.09 6.43 6.44 6.44 6.45
0.2 of the way from Γ to X: -0.28 -0.27 -0.17 -0.17 -0.12 -0.06 -0.04 -0.02 4.67 4.78 5.44 5.54 6.10 6.11 6.42 6.42
0.4 of the way from Γ to X: -0.28 -0.27 -0.17 -0.15 -0.13 -0.05 -0.02 -0.01 4.94 5.02 5.65 5.73 6.25 6.26 6.48 6.48
0.6 of the way from Γ to X: -0.27 -0.27 -0.15 -0.14 -0.10 -0.04 -0.01 0.00 5.30 5.36 5.94 5.99 6.41 6.42 6.48 6.49
0.8 of the way from Γ to X: -0.27 -0.26 -0.15 -0.14 -0.07 -0.03 -0.01 0.00 5.71 5.74 6.22 6.25 6.35 6.35 6.50 6.50
0.2 of the way from Y to Γ: -0.28 -0.27 -0.18 -0.17 -0.11 -0.07 -0.05 -0.03 4.58 4.68 5.37 5.46 6.04 6.05 6.38 6.39
0.4 of the way from Y to Γ: -0.28 -0.27 -0.18 -0.17 -0.11 -0.07 -0.05 -0.03 4.58 4.68 5.37 5.46 6.04 6.05 6.38 6.39
0.6 of the way from Y to Γ: -0.28 -0.27 -0.18 -0.17 -0.11 -0.07 -0.05 -0.03 4.58 4.69 5.36 5.47 6.04 6.05 6.38 6.39
0.8 of the way from Y to Γ: -0.28 -0.27 -0.18 -0.17 -0.11 -0.07 -0.05 -0.03 4.58 4.69 5.36 5.47 6.04 6.05 6.38 6.39
0.2 of the way from Γ to Z: -0.28 -0.27 -0.18 -0.17 -0.11 -0.07 -0.05 -0.03 4.61 4.72 5.38 5.49 5.99 6.00 6.36 6.38
0.4 of the way from Γ to Z: -0.28 -0.27 -0.17 -0.17 -0.11 -0.07 -0.04 -0.03 4.70 4.81 5.46 5.56 5.87 5.88 6.30 6.32
0.6 of the way from Γ to Z: -0.28 -0.27 -0.17 -0.16 -0.11 -0.08 -0.03 -0.02 4.85 4.94 5.58 5.67 5.69 5.71 6.20 6.22
0.8 of the way from Γ to Z: -0.28 -0.27 -0.15 -0.15 -0.12 -0.10 -0.03 -0.01 5.04 5.12 5.48 5.52 5.73 5.80 6.06 6.10
0.2 of the way from R_2 to Γ: -0.26 -0.26 -0.12 -0.12 -0.08 -0.04 -0.03 -0.02 5.87 5.88 6.06 6.06 6.30 6.32 6.40 6.41
0.4 of the way from R_2 to Γ: -0.27 -0.27 -0.14 -0.13 -0.10 -0.04 -0.02 -0.01 5.48 5.52 6.06 6.08 6.08 6.10 6.43 6.44
0.6 of the way from R_2 to Γ: -0.28 -0.28 -0.15 -0.15 -0.13 -0.05 -0.02 -0.01 5.04 5.12 5.73 5.80 6.08 6.08 6.43 6.44
0.8 of the way from R_2 to Γ: -0.28 -0.28 -0.17 -0.17 -0.12 -0.06 -0.04 -0.02 4.71 4.81 5.46 5.56 6.05 6.06 6.40 6.41
0.2 of the way from Γ to T_2: -0.28 -0.27 -0.18 -0.17 -0.11 -0.07 -0.05 -0.03 4.61 4.72 5.39 5.49 5.99 6.00 6.36 6.38
0.4 of the way from Γ to T_2: -0.28 -0.27 -0.17 -0.17 -0.11 -0.07 -0.04 -0.03 4.71 4.80 5.46 5.56 5.87 5.88 6.30 6.32
0.6 of the way from Γ to T_2: -0.28 -0.27 -0.16 -0.16 -0.11 -0.08 -0.03 -0.02 4.86 4.94 5.59 5.67 5.69 5.71 6.20 6.22
0.8 of the way from Γ to T_2: -0.28 -0.27 -0.15 -0.15 -0.12 -0.10 -0.03 -0.01 5.04 5.11 5.48 5.52 5.74 5.80 6.06 6.09
0.2 of the way from U_2 to Γ: -0.27 -0.26 -0.12 -0.12 -0.08 -0.04 -0.03 -0.02 5.87 5.88 6.06 6.06 6.30 6.32 6.40 6.41
0.4 of the way from U_2 to Γ: -0.27 -0.27 -0.14 -0.13 -0.10 -0.04 -0.02 -0.01 5.48 5.52 6.06 6.08 6.08 6.10 6.43 6.44
0.6 of the way from U_2 to Γ: -0.28 -0.28 -0.15 -0.15 -0.13 -0.05 -0.02 -0.01 5.04 5.12 5.73 5.80 6.08 6.08 6.43 6.44
0.8 of the way from U_2 to Γ: -0.28 -0.28 -0.17 -0.17 -0.12 -0.06 -0.04 -0.02 4.70 4.81 5.46 5.56 6.05 6.06 6.40 6.41
0.2 of the way from Γ to V_2: -0.28 -0.27 -0.17 -0.17 -0.12 -0.06 -0.04 -0.02 4.67 4.78 5.44 5.54 6.10 6.11 6.42 6.42
0.4 of the way from Γ to V_2: -0.28 -0.27 -0.16 -0.15 -0.13 -0.05 -0.02 -0.01 4.94 5.02 5.65 5.73 6.25 6.26 6.48 6.48
0.6 of the way from Γ to V_2: -0.28 -0.27 -0.15 -0.14 -0.10 -0.04 -0.01 0.00 5.31 5.36 5.94 5.99 6.41 6.42 6.48 6.49
0.8 of the way from Γ to V_2: -0.27 -0.26 -0.15 -0.14 -0.07 -0.03 -0.01 0.00 5.71 5.74 6.22 6.25 6.35 6.35 6.50 6.50
The bands nearest the valence top, in eV from it, for the down spin:
Γ: -0.28 -0.27 -0.18 -0.17 -0.11 -0.07 -0.05 -0.03 2.33 2.34 2.40 2.40 2.40 2.40 2.40 2.41
X: -0.27 -0.27 -0.15 -0.13 -0.06 -0.03 -0.02 0.00 2.35 2.35 2.36 2.36 2.38 2.38 2.38 2.38
Y: -0.28 -0.27 -0.18 -0.18 -0.11 -0.07 -0.05 -0.03 2.33 2.34 2.40 2.40 2.40 2.40 2.40 2.41
Z: -0.28 -0.28 -0.15 -0.14 -0.12 -0.11 -0.03 -0.01 2.37 2.37 2.37 2.37 2.40 2.40 2.40 2.40
R_2: -0.26 -0.26 -0.12 -0.11 -0.07 -0.05 -0.04 -0.02 2.33 2.34 2.34 2.34 2.40 2.40 2.40 2.40
T_2: -0.28 -0.28 -0.15 -0.14 -0.12 -0.11 -0.03 -0.01 2.37 2.37 2.37 2.37 2.40 2.40 2.40 2.40
U_2: -0.26 -0.26 -0.12 -0.11 -0.07 -0.05 -0.04 -0.02 2.33 2.34 2.34 2.34 2.40 2.40 2.40 2.40
V_2: -0.27 -0.27 -0.15 -0.13 -0.06 -0.03 -0.02 0.00 2.35 2.35 2.36 2.36 2.38 2.38 2.38 2.38
0.2 of the way from Γ to X: -0.28 -0.27 -0.17 -0.17 -0.12 -0.06 -0.04 -0.02 2.34 2.34 2.39 2.40 2.40 2.40 2.40 2.40
0.4 of the way from Γ to X: -0.28 -0.27 -0.17 -0.15 -0.13 -0.05 -0.02 -0.01 2.35 2.35 2.38 2.38 2.39 2.39 2.40 2.40
0.6 of the way from Γ to X: -0.28 -0.26 -0.15 -0.14 -0.11 -0.04 -0.01 0.00 2.36 2.36 2.37 2.37 2.37 2.37 2.40 2.40
0.8 of the way from Γ to X: -0.27 -0.26 -0.15 -0.14 -0.07 -0.03 -0.01 0.00 2.36 2.36 2.36 2.36 2.37 2.37 2.39 2.39
0.2 of the way from Y to Γ: -0.28 -0.27 -0.18 -0.18 -0.11 -0.07 -0.05 -0.03 2.33 2.34 2.40 2.40 2.40 2.40 2.40 2.41
0.4 of the way from Y to Γ: -0.28 -0.27 -0.18 -0.18 -0.11 -0.07 -0.05 -0.03 2.33 2.34 2.40 2.40 2.40 2.40 2.40 2.41
0.6 of the way from Y to Γ: -0.28 -0.27 -0.18 -0.18 -0.11 -0.07 -0.05 -0.03 2.33 2.34 2.40 2.40 2.40 2.40 2.40 2.41
0.8 of the way from Y to Γ: -0.28 -0.27 -0.18 -0.18 -0.11 -0.07 -0.05 -0.03 2.33 2.34 2.40 2.40 2.40 2.40 2.40 2.41
0.2 of the way from Γ to Z: -0.28 -0.27 -0.18 -0.17 -0.11 -0.07 -0.05 -0.03 2.34 2.34 2.40 2.40 2.40 2.40 2.40 2.41
0.4 of the way from Γ to Z: -0.29 -0.27 -0.17 -0.17 -0.11 -0.07 -0.04 -0.03 2.34 2.34 2.40 2.40 2.40 2.40 2.40 2.41
0.6 of the way from Γ to Z: -0.29 -0.27 -0.16 -0.16 -0.12 -0.08 -0.04 -0.02 2.35 2.35 2.39 2.39 2.40 2.40 2.40 2.40
0.8 of the way from Γ to Z: -0.28 -0.28 -0.15 -0.15 -0.12 -0.10 -0.03 -0.01 2.36 2.36 2.38 2.38 2.40 2.40 2.40 2.40
0.2 of the way from R_2 to Γ: -0.27 -0.26 -0.12 -0.12 -0.08 -0.04 -0.03 -0.02 2.34 2.34 2.34 2.35 2.39 2.39 2.40 2.40
0.4 of the way from R_2 to Γ: -0.27 -0.27 -0.14 -0.13 -0.10 -0.04 -0.02 -0.01 2.35 2.35 2.36 2.36 2.38 2.39 2.40 2.40
0.6 of the way from R_2 to Γ: -0.28 -0.28 -0.15 -0.15 -0.13 -0.05 -0.02 -0.01 2.35 2.35 2.38 2.38 2.39 2.39 2.40 2.40
0.8 of the way from R_2 to Γ: -0.28 -0.27 -0.17 -0.17 -0.12 -0.06 -0.04 -0.02 2.34 2.34 2.39 2.40 2.40 2.40 2.40 2.40
0.2 of the way from Γ to T_2: -0.28 -0.27 -0.18 -0.17 -0.11 -0.07 -0.05 -0.03 2.34 2.34 2.40 2.40 2.40 2.40 2.40 2.41
0.4 of the way from Γ to T_2: -0.29 -0.27 -0.17 -0.17 -0.11 -0.07 -0.04 -0.03 2.34 2.34 2.40 2.40 2.40 2.40 2.40 2.41
0.6 of the way from Γ to T_2: -0.29 -0.27 -0.16 -0.16 -0.12 -0.08 -0.04 -0.02 2.35 2.35 2.39 2.39 2.40 2.40 2.40 2.40
0.8 of the way from Γ to T_2: -0.28 -0.28 -0.15 -0.15 -0.12 -0.10 -0.03 -0.01 2.36 2.36 2.38 2.38 2.40 2.40 2.40 2.40
0.2 of the way from U_2 to Γ: -0.27 -0.26 -0.12 -0.12 -0.08 -0.04 -0.03 -0.02 2.34 2.34 2.34 2.35 2.39 2.39 2.40 2.40
0.4 of the way from U_2 to Γ: -0.27 -0.27 -0.14 -0.13 -0.10 -0.04 -0.02 -0.01 2.35 2.35 2.36 2.36 2.38 2.39 2.40 2.40
0.6 of the way from U_2 to Γ: -0.28 -0.28 -0.15 -0.15 -0.13 -0.05 -0.02 -0.01 2.35 2.35 2.38 2.38 2.39 2.39 2.40 2.40
0.8 of the way from U_2 to Γ: -0.28 -0.27 -0.17 -0.17 -0.12 -0.06 -0.04 -0.02 2.34 2.34 2.39 2.40 2.40 2.40 2.40 2.40
0.2 of the way from Γ to V_2: -0.28 -0.27 -0.17 -0.17 -0.12 -0.06 -0.04 -0.02 2.34 2.34 2.39 2.40 2.40 2.40 2.40 2.40
0.4 of the way from Γ to V_2: -0.28 -0.27 -0.17 -0.15 -0.13 -0.05 -0.02 -0.01 2.35 2.35 2.38 2.38 2.39 2.39 2.40 2.40
0.6 of the way from Γ to V_2: -0.28 -0.26 -0.15 -0.14 -0.11 -0.04 -0.01 0.00 2.36 2.36 2.37 2.37 2.37 2.37 2.40 2.40
0.8 of the way from Γ to V_2: -0.27 -0.26 -0.15 -0.14 -0.07 -0.03 -0.01 0.00 2.36 2.36 2.36 2.36 2.37 2.37 2.39 2.39
The density of states per eV and atom, smeared by 0.1 eV, against the energy in eV from the valence top. An orbital's share counts only what lies in the atoms' spheres. Energies with no states are left out. Columns: total, O p, As s, As p, As d, Xe p, Xe d, up, down.
-8.0: 0.13 0.10 0.00 0.00 0.00 0.00 0.00 0.13 0.00
-7.8: 0.49 0.39 0.00 0.00 0.00 0.00 0.00 0.49 0.00
-7.6: 0.28 0.23 0.00 0.00 0.00 0.00 0.00 0.28 0.00
-7.4: 0.04 0.03 0.00 0.00 0.00 0.00 0.00 0.04 0.00
-7.2: 0.11 0.06 0.00 0.02 0.00 0.00 0.00 0.05 0.05
-7.0: 0.32 0.17 0.00 0.07 0.01 0.00 0.00 0.15 0.16
-6.8: 0.20 0.12 0.00 0.04 0.00 0.00 0.00 0.09 0.11
-6.6: 0.27 0.20 0.00 0.01 0.00 0.00 0.00 0.02 0.25
-6.4: 0.10 0.07 0.00 0.01 0.00 0.00 0.00 0.02 0.07
-6.2: 0.18 0.10 0.00 0.04 0.00 0.00 0.00 0.09 0.08
-6.0: 0.41 0.24 0.00 0.10 0.01 0.00 0.00 0.19 0.22
-5.8: 0.82 0.49 0.00 0.18 0.01 0.00 0.00 0.34 0.48
-5.6: 0.54 0.34 0.00 0.09 0.01 0.00 0.00 0.19 0.34
-5.4: 0.52 0.34 0.00 0.07 0.00 0.00 0.00 0.17 0.35
-5.2: 0.57 0.35 0.00 0.13 0.01 0.00 0.00 0.31 0.26
-5.0: 0.60 0.38 0.00 0.14 0.01 0.00 0.00 0.22 0.38
-4.8: 0.05 0.03 0.00 0.01 0.00 0.00 0.00 0.01 0.04
-3.6: 0.01 0.01 0.00 0.00 0.00 0.00 0.00 0.01 0.00
-3.4: 0.43 0.26 0.00 0.00 0.02 0.00 0.00 0.26 0.17
-3.2: 0.74 0.45 0.00 0.01 0.04 0.00 0.00 0.37 0.37
-3.0: 0.60 0.35 0.00 0.01 0.03 0.00 0.00 0.27 0.33
-2.8: 0.13 0.07 0.00 0.00 0.01 0.00 0.00 0.05 0.07
-2.6: 0.36 0.22 0.00 0.00 0.02 0.01 0.00 0.20 0.16
-2.4: 0.56 0.35 0.00 0.00 0.03 0.01 0.00 0.29 0.27
-2.2: 0.60 0.40 0.00 0.00 0.03 0.01 0.00 0.34 0.25
-2.0: 1.96 1.32 0.00 0.01 0.11 0.03 0.00 0.98 0.98
-1.8: 0.89 0.60 0.00 0.00 0.05 0.01 0.00 0.38 0.51
-1.6: 0.59 0.42 0.00 0.00 0.01 0.01 0.00 0.30 0.29
-1.4: 0.82 0.60 0.00 0.00 0.02 0.01 0.00 0.41 0.41
-1.2: 0.73 0.53 0.00 0.00 0.01 0.01 0.00 0.38 0.35
-1.0: 1.30 0.85 0.00 0.00 0.01 0.12 0.00 0.72 0.58
-0.8: 1.37 0.69 0.00 0.00 0.00 0.32 0.00 0.89 0.48
-0.6: 0.59 0.18 0.00 0.00 0.00 0.24 0.00 0.31 0.28
-0.4: 1.27 0.09 0.00 0.00 0.00 0.79 0.00 0.63 0.64
-0.2: 0.89 0.04 0.00 0.00 0.00 0.59 0.00 0.45 0.44
0.0: 0.53 0.01 0.00 0.00 0.00 0.37 0.00 0.27 0.26
0.2: 0.03 0.00 0.00 0.00 0.00 0.02 0.00 0.02 0.02
2.2: 0.11 0.08 0.00 0.00 0.00 0.00 0.00 0.00 0.11
2.4: 0.47 0.36 0.00 0.00 0.00 0.00 0.00 0.00 0.47
2.6: 0.04 0.03 0.00 0.00 0.00 0.00 0.00 0.00 0.04
4.6: 0.02 0.00 0.00 0.00 0.00 0.00 0.00 0.01 0.01
4.8: 0.02 0.00 0.00 0.00 0.00 0.00 0.00 0.01 0.01
5.0: 0.05 0.01 0.01 0.00 0.00 0.00 0.00 0.02 0.02
5.2: 0.06 0.01 0.01 0.00 0.00 0.00 0.00 0.03 0.03
5.4: 0.10 0.02 0.02 0.00 0.00 0.00 0.00 0.05 0.05
5.6: 0.09 0.02 0.02 0.00 0.00 0.00 0.00 0.04 0.04
5.8: 0.11 0.03 0.02 0.00 0.00 0.00 0.00 0.06 0.05
6.0: 0.28 0.08 0.06 0.00 0.00 0.00 0.00 0.14 0.14
6.2: 0.17 0.06 0.04 0.00 0.00 0.00 0.00 0.08 0.09
6.4: 0.28 0.10 0.06 0.00 0.00 0.00 0.00 0.14 0.14
6.6: 0.07 0.02 0.01 0.00 0.00 0.00 0.00 0.03 0.04
7.2: 0.01 0.00 0.00 0.00 0.00 0.00 0.00 0.01 0.01
7.4: 0.02 0.00 0.00 0.00 0.00 0.00 0.00 0.01 0.01
7.6: 0.03 0.00 0.00 0.00 0.00 0.00 0.00 0.02 0.02
7.8: 0.06 0.00 0.00 0.00 0.00 0.00 0.00 0.03 0.03
8.0: 0.20 0.02 0.00 0.02 0.00 0.00 0.00 0.12 0.08
8.2: 0.44 0.04 0.01 0.05 0.01 0.01 0.01 0.23 0.21
8.4: 0.45 0.04 0.00 0.04 0.01 0.01 0.01 0.23 0.22
8.6: 0.51 0.04 0.01 0.04 0.01 0.01 0.01 0.26 0.25
8.8: 0.52 0.05 0.01 0.04 0.02 0.01 0.02 0.29 0.23
9.0: 0.56 0.07 0.00 0.05 0.02 0.01 0.01 0.30 0.26
9.2: 0.56 0.08 0.01 0.06 0.03 0.01 0.01 0.26 0.30
9.4: 0.74 0.11 0.01 0.10 0.04 0.01 0.01 0.40 0.34
9.6: 0.78 0.11 0.01 0.10 0.04 0.01 0.02 0.37 0.41
9.8: 0.66 0.11 0.01 0.09 0.04 0.01 0.01 0.32 0.33
10.0: 0.64 0.11 0.01 0.08 0.04 0.01 0.02 0.32 0.32
10.2: 0.51 0.07 0.01 0.05 0.03 0.01 0.02 0.23 0.28
10.4: 0.45 0.04 0.01 0.04 0.02 0.01 0.03 0.21 0.24
10.6: 0.53 0.04 0.00 0.04 0.02 0.01 0.04 0.27 0.26
10.8: 0.57 0.05 0.00 0.03 0.02 0.01 0.04 0.30 0.26
11.0: 0.58 0.07 0.00 0.02 0.02 0.01 0.03 0.31 0.27
11.2: 0.64 0.08 0.00 0.02 0.02 0.01 0.04 0.35 0.29
11.4: 0.68 0.08 0.00 0.02 0.02 0.01 0.04 0.33 0.35
11.6: 0.78 0.09 0.00 0.03 0.02 0.01 0.05 0.39 0.39
11.8: 0.79 0.10 0.00 0.03 0.02 0.01 0.05 0.38 0.41
12.0: 0.77 0.11 0.00 0.02 0.02 0.01 0.06 0.40 0.37
12.2: 0.72 0.10 0.00 0.01 0.01 0.01 0.06 0.37 0.34
12.4: 0.58 0.07 0.00 0.01 0.01 0.01 0.05 0.29 0.29
12.6: 0.56 0.07 0.00 0.01 0.01 0.01 0.05 0.22 0.34
12.8: 0.54 0.06 0.00 0.01 0.01 0.01 0.07 0.27 0.27
13.0: 0.53 0.05 0.00 0.00 0.01 0.01 0.06 0.27 0.26
13.2: 0.62 0.06 0.00 0.01 0.01 0.01 0.07 0.32 0.30
13.4: 0.66 0.07 0.00 0.01 0.01 0.01 0.06 0.31 0.35
13.6: 0.63 0.07 0.00 0.01 0.01 0.01 0.05 0.33 0.30

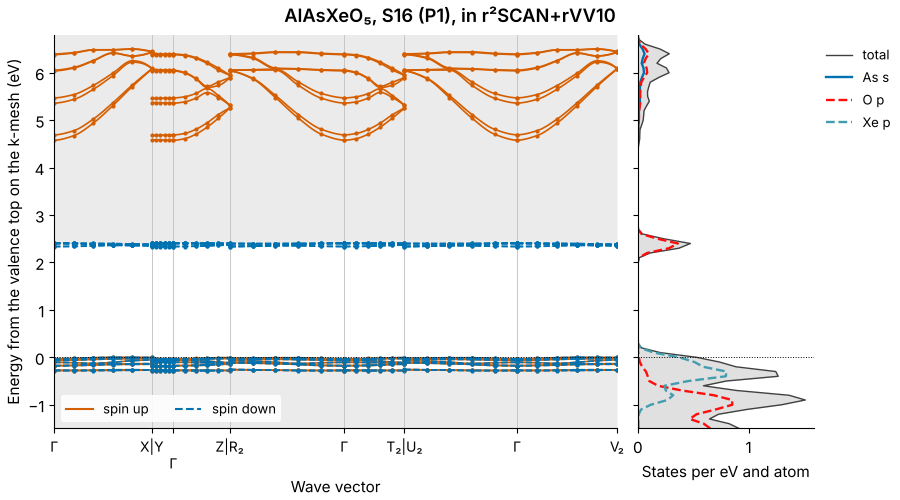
Bands and density of states of S16, in its cell of 64 atoms. The gap is 2.33 eV and indirect. The valence top lies at k = (0.25, 0.00, 0.00) in the calculated cell's axes with most weight on Xe p, and the conduction bottom at Γ with most on O p. Dots are calculated levels and lines join them in order of energy; only 16 bands round the valence top were kept for each spin, and any others lie in the grey areas.

S164, an ordered state, has 48 atoms in the cell that was calculated.
Relaxed:
P1; a 5.643, b 13.254, c 16.833, α 82.0, β 81.3, γ 77.7
Al 0.667 0.745 0.953
Al 0.483 0.058 0.092
Al 0.341 0.396 0.951
Al 0.111 0.683 0.139
Al 0.073 0.047 0.908
Al 0.769 0.365 0.140
As 0.041 0.940 0.094
As 0.596 0.000 0.910
As 0.646 0.615 0.136
As 0.223 0.643 0.945
As 0.300 0.301 0.144
As 0.890 0.289 0.958
Xe 0.120 0.452 0.360
Xe 0.156 0.112 0.653
Xe 0.913 0.611 0.564
Xe 0.747 0.843 0.719
Xe 0.833 0.109 0.329
Xe 0.588 0.344 0.543
O 0.362 0.177 0.128
O 0.365 0.025 0.853
O 0.767 0.009 0.127
O 0.318 0.647 0.739
O 0.648 0.877 0.951
O 0.525 0.075 0.986
O 0.849 0.029 0.853
O 0.084 0.950 0.992
O 0.565 0.231 0.767
O 0.266 0.979 0.128
O 0.044 0.817 0.130
O 0.957 0.689 0.907
O 0.369 0.631 0.190
O 0.872 0.452 0.760
O 0.341 0.526 0.915
O 0.174 0.631 0.046
O 0.426 0.719 0.909
O 0.630 0.706 0.056
O 0.352 0.561 0.719
O 0.857 0.632 0.190
O 0.720 0.497 0.103
O 0.630 0.327 0.916
O 0.020 0.329 0.195
O 0.413 0.311 0.760
O 0.012 0.167 0.943
O 0.836 0.290 0.058
O 0.094 0.362 0.916
O 0.298 0.381 0.056
O 0.837 0.530 0.794
O 0.506 0.328 0.195
Al has 4 O at 1.72–1.76 Å; As has 4 O at 1.65–1.69 Å; O–O contacts of 1.21 Å.
By those neighbours, no two Al share an anion; no two As share an anion; no two Xe share an anion. All the bonds between cations and anions together form isolated groups and sheets.
Volume 25.18 Å³/atom. Energy +22.1 meV/atom above DFT's lowest, where the learned potential had +17.6 above its own lowest of these.
On the final k-mesh, 4×2×2, the largest force is 0.023 eV/Å.
The gap is 3.01 eV, and the smallest direct one 3.71 eV.
The valence top lies at k = (0.000, 0.000, 0.000) in the calculated cell's axes in the up spin, and is 98% O p. Its inverse masses along x, y and z are 0.04, 0.01 and 0.00 per electron mass.
The conduction bottom lies at k = (0.000, 0.500, 0.000) in the calculated cell's axes in the down spin, and is 98% O p. Its inverse masses along x, y and z are 0.13, 0.00 and 0.00 per electron mass.
The net moment's size is 6.00 μB for the 48 atoms, with O 0.00 to 0.87 in the atoms' spheres.
The relaxation and the bands in r²SCAN+rVV10 took 20095 s on 16 CPU cores (AMD EPYC).

S17, an ordered state, has 64 atoms in the cell that was calculated.
Relaxed:
P1; a 5.536, b 9.589, c 25.670, α 100.6, β 96.2, γ 90.0
Al 0.999 0.998 0.514
Al 0.740 0.407 0.994
Al 0.307 0.308 0.128
Al 0.432 0.098 0.379
Al 0.499 0.499 0.514
Al 0.240 0.908 0.993
Al 0.807 0.808 0.128
Al 0.932 0.598 0.380
As 0.499 0.164 0.515
As 0.239 0.241 0.992
As 0.808 0.475 0.129
As 0.931 0.931 0.379
As 0.999 0.665 0.516
As 0.740 0.742 0.993
As 0.308 0.975 0.129
As 0.431 0.431 0.379
Xe 0.578 0.437 0.672
Xe 0.118 0.746 0.754
Xe 0.118 0.196 0.753
Xe 0.673 0.014 0.861
Xe 0.564 0.904 0.646
Xe 0.659 0.514 0.835
Xe 0.870 0.203 0.254
Xe 0.370 0.703 0.254
O 0.467 0.129 0.448
O 0.762 0.096 0.037
O 0.273 0.274 0.059
O 0.472 0.311 0.969
O 0.983 0.311 0.969
O 0.228 0.067 0.969
O 0.266 0.095 0.539
O 0.756 0.095 0.539
O 0.510 0.339 0.537
O 0.977 0.310 0.470
O 0.775 0.440 0.063
O 0.453 0.786 0.422
O 0.964 0.964 0.445
O 0.164 0.001 0.355
O 0.676 0.001 0.355
O 0.920 0.757 0.356
O 0.575 0.405 0.152
O 0.064 0.405 0.152
O 0.819 0.649 0.152
O 0.286 0.620 0.086
O 0.966 0.632 0.449
O 0.262 0.597 0.037
O 0.774 0.777 0.059
O 0.972 0.811 0.969
O 0.483 0.811 0.969
O 0.729 0.567 0.971
O 0.767 0.595 0.539
O 0.255 0.595 0.539
O 0.011 0.840 0.538
O 0.477 0.809 0.471
O 0.274 0.941 0.062
O 0.953 0.286 0.422
O 0.465 0.466 0.445
O 0.664 0.501 0.355
O 0.175 0.501 0.355
O 0.420 0.257 0.356
O 0.075 0.905 0.152
O 0.563 0.905 0.152
O 0.319 0.149 0.152
O 0.786 0.120 0.085
Al has 4 O at 1.73–1.74 Å; As has 4 O at 1.66–1.67 Å; O–O contacts of 1.21 Å.
By those neighbours, no two Al share an anion; no two As share an anion; no two Xe share an anion. All the bonds between cations and anions together form isolated groups and sheets.
Volume 20.80 Å³/atom. Energy +1.6 meV/atom above DFT's lowest, where the learned potential had +1.1 above its own lowest of these.
On the final k-mesh, 4×3×1, the largest force is 0.028 eV/Å.
The gap is 2.30 eV, and direct to within 0.005 eV.
The valence top lies at k = (0.000, 0.000, 0.000) in the calculated cell's axes in the up spin, and is 100% Xe p. Its inverse masses along x, y and z are 0.23, 0.77 and 0.00 per electron mass.
The conduction bottom lies at k = (0.000, 0.000, 0.000) in the calculated cell's axes in the down spin, and is 98% O p, 2-fold degenerate or nearly so. Its inverse masses along x, y and z, as a mean over those bands, are 0.08, 0.10 and 0.00 per electron mass.
The net moment's size is 8.00 μB for the 64 atoms, with O 0.00 to 0.86 in the atoms' spheres.
The relaxation and the bands in r²SCAN+rVV10 took 22456 s on 16 CPU cores (Intel(R) Xeon(R) Processor).

S2, an ordered state, has 64 atoms in the cell that was calculated.
Its relaxation, from the learned potential's structure, with the volume in Å³/atom, the pressure in GPa, the largest force in eV/Å and the energy in meV/atom above the last step's:
19.951 +0.85 0.332 +1.03
19.719 +1.10 0.338 +1.10
19.834 +0.15 0.073 +0.06
19.779 -0.02 0.055 +0.01
19.749 -0.06 0.075 +0.03
19.765 -0.07 0.029 0.00
Relaxed:
P1; a 5.538, b 9.607, c 24.328, α 100.3, β 96.5, γ 90.0
Al 0.015 0.935 0.528
Al 0.241 0.520 0.981
Al 0.812 0.752 0.123
Al 0.444 0.704 0.386
Al 0.515 0.435 0.527
Al 0.742 0.021 0.980
Al 0.312 0.251 0.122
Al 0.943 0.204 0.385
As 0.515 0.769 0.529
As 0.741 0.687 0.980
As 0.313 0.585 0.124
As 0.943 0.871 0.385
As 0.015 0.268 0.528
As 0.240 0.187 0.979
As 0.813 0.085 0.123
As 0.443 0.371 0.384
Xe 0.096 0.494 0.690
Xe 0.144 0.143 0.789
Xe 0.609 0.811 0.718
Xe 0.177 0.785 0.852
Xe 0.579 0.170 0.656
Xe 0.660 0.460 0.818
Xe 0.378 0.978 0.254
Xe 0.878 0.478 0.254
O 0.480 0.738 0.459
O 0.264 0.874 0.026
O 0.776 0.720 0.050
O 0.485 0.595 0.956
O 0.973 0.594 0.956
O 0.729 0.839 0.955
O 0.773 0.861 0.553
O 0.283 0.861 0.554
O 0.528 0.617 0.553
O 0.991 0.581 0.481
O 0.278 0.553 0.054
O 0.467 0.058 0.431
O 0.979 0.902 0.455
O 0.687 0.778 0.360
O 0.176 0.778 0.360
O 0.931 0.022 0.360
O 0.569 0.678 0.148
O 0.081 0.678 0.148
O 0.325 0.433 0.148
O 0.789 0.398 0.077
O 0.980 0.236 0.458
O 0.764 0.375 0.027
O 0.274 0.218 0.049
O 0.983 0.095 0.954
O 0.473 0.095 0.955
O 0.229 0.339 0.955
O 0.271 0.361 0.552
O 0.783 0.361 0.552
O 0.028 0.117 0.553
O 0.492 0.081 0.482
O 0.778 0.054 0.053
O 0.966 0.558 0.431
O 0.478 0.403 0.454
O 0.186 0.278 0.360
O 0.675 0.278 0.360
O 0.431 0.523 0.360
O 0.069 0.177 0.148
O 0.580 0.178 0.148
O 0.824 0.934 0.148
O 0.289 0.897 0.077
Al has 4 O at 1.73–1.75 Å; As has 4 O at 1.67 Å; O–O contacts of 1.21 Å.
By those neighbours, no two Al share an anion; no two As share an anion; no two Xe share an anion. All the bonds between cations and anions together form isolated groups and sheets.

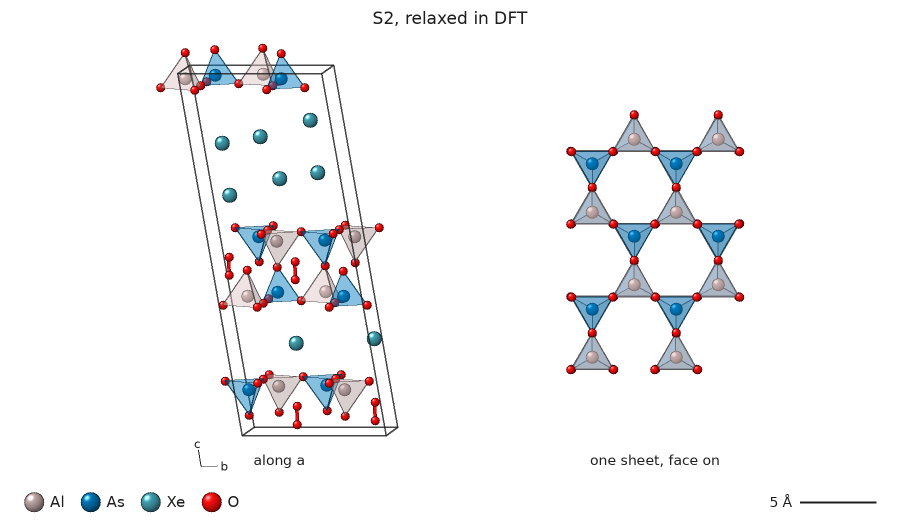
S2, relaxed in DFT, seen along a (left) and as one sheet, face on (right), with its conventional cell outlined. Polyhedra are drawn round Al and As.

Volume 19.76 Å³/atom. Energy +0.1 meV/atom above DFT's lowest, where the learned potential had +0.1 above its own lowest of these.
On the final k-mesh, 4×3×1, the largest force is 0.035 eV/Å.
The gap is 2.04 eV, and direct to within 0.005 eV.
The valence top lies at k = (0.000, 0.000, 0.000) in the calculated cell's axes in the up spin, and is 99% Xe p. Its inverse masses along x, y and z are 0.28, 1.03 and 0.00 per electron mass.
The conduction bottom lies at k = (0.000, 0.000, 0.000) in the calculated cell's axes in the down spin, and is 98% O p, 2-fold degenerate or nearly so. Its inverse masses along x, y and z, as a mean over those bands, are 0.08, 0.10 and 0.00 per electron mass.
The net moment's size is 8.00 μB for the 64 atoms, with O 0.00 to 0.86 in the atoms' spheres.
The relaxation and the bands in r²SCAN+rVV10 took 19854 s on 16 CPU cores (Intel(R) Xeon(R) Processor).
The density of states per eV and atom, smeared by 0.1 eV, against the energy in eV from the valence top. An orbital's share counts only what lies in the atoms' spheres. Energies with no states are left out. Columns: total, O p, As s, As p, As d, Xe p, up, down.
-8.0: 0.35 0.28 0.00 0.00 0.00 0.00 0.35 0.00
-7.8: 0.17 0.14 0.00 0.00 0.00 0.00 0.17 0.00
-7.6: 0.03 0.02 0.00 0.01 0.00 0.00 0.02 0.01
-7.4: 0.25 0.13 0.00 0.06 0.00 0.00 0.12 0.13
-7.2: 0.29 0.16 0.00 0.07 0.01 0.00 0.15 0.15
-7.0: 0.19 0.13 0.00 0.02 0.00 0.00 0.04 0.15
-6.8: 0.22 0.16 0.00 0.01 0.00 0.00 0.02 0.20
-6.6: 0.09 0.05 0.00 0.02 0.00 0.00 0.05 0.05
-6.4: 0.26 0.15 0.00 0.06 0.01 0.00 0.13 0.13
-6.2: 0.70 0.41 0.00 0.16 0.01 0.00 0.31 0.38
-6.0: 0.69 0.42 0.00 0.14 0.01 0.00 0.27 0.42
-5.8: 0.52 0.34 0.00 0.07 0.00 0.00 0.16 0.36
-5.6: 0.51 0.32 0.00 0.10 0.01 0.00 0.24 0.27
-5.4: 0.73 0.46 0.00 0.17 0.01 0.00 0.34 0.39
-5.2: 0.21 0.14 0.00 0.05 0.00 0.00 0.05 0.16
-3.8: 0.12 0.07 0.00 0.00 0.01 0.00 0.08 0.04
-3.6: 0.76 0.46 0.00 0.00 0.04 0.00 0.42 0.34
-3.4: 0.63 0.38 0.00 0.01 0.03 0.00 0.29 0.34
-3.2: 0.35 0.21 0.00 0.00 0.02 0.00 0.14 0.21
-3.0: 0.15 0.09 0.00 0.00 0.01 0.00 0.09 0.06
-2.8: 0.53 0.33 0.00 0.00 0.03 0.01 0.28 0.25
-2.6: 0.52 0.33 0.00 0.00 0.03 0.01 0.28 0.24
-2.4: 1.22 0.81 0.00 0.01 0.07 0.02 0.65 0.57
-2.2: 1.79 1.21 0.00 0.01 0.10 0.03 0.83 0.96
-2.0: 0.37 0.26 0.00 0.00 0.01 0.01 0.17 0.20
-1.8: 0.94 0.66 0.00 0.00 0.02 0.02 0.47 0.47
-1.6: 0.81 0.48 0.00 0.00 0.01 0.10 0.42 0.40
-1.4: 1.26 0.71 0.00 0.00 0.01 0.19 0.64 0.62
-1.2: 1.37 0.85 0.00 0.00 0.01 0.17 0.86 0.50
-1.0: 0.74 0.40 0.00 0.00 0.00 0.16 0.47 0.27
-0.8: 0.60 0.09 0.00 0.00 0.00 0.33 0.30 0.30
-0.6: 1.14 0.07 0.00 0.00 0.00 0.74 0.57 0.57
-0.4: 0.55 0.01 0.00 0.00 0.00 0.38 0.28 0.27
-0.2: 0.39 0.00 0.00 0.00 0.00 0.28 0.19 0.19
0.0: 0.12 0.00 0.00 0.00 0.00 0.09 0.06 0.06
1.8: 0.01 0.01 0.00 0.00 0.00 0.00 0.00 0.01
2.0: 0.37 0.28 0.00 0.00 0.00 0.00 0.00 0.37
2.2: 0.24 0.18 0.00 0.00 0.00 0.00 0.00 0.24
4.2: 0.01 0.00 0.00 0.00 0.00 0.00 0.01 0.00
4.4: 0.02 0.00 0.00 0.00 0.00 0.00 0.01 0.01
4.6: 0.04 0.01 0.01 0.00 0.00 0.00 0.02 0.02
4.8: 0.05 0.01 0.01 0.00 0.00 0.00 0.03 0.03
5.0: 0.09 0.02 0.02 0.00 0.00 0.00 0.05 0.04
5.2: 0.08 0.02 0.02 0.00 0.00 0.00 0.04 0.04
5.4: 0.10 0.03 0.02 0.00 0.00 0.00 0.05 0.05
5.6: 0.21 0.06 0.04 0.00 0.00 0.00 0.11 0.10
5.8: 0.24 0.07 0.05 0.00 0.00 0.00 0.11 0.12
6.0: 0.23 0.08 0.05 0.00 0.00 0.00 0.12 0.11
6.2: 0.17 0.06 0.04 0.00 0.00 0.00 0.08 0.10
6.4: 0.01 0.00 0.00 0.00 0.00 0.00 0.00 0.00
7.2: 0.01 0.00 0.00 0.00 0.00 0.00 0.01 0.01
7.4: 0.03 0.00 0.00 0.00 0.00 0.00 0.02 0.01
7.6: 0.13 0.01 0.00 0.01 0.00 0.00 0.08 0.05
7.8: 0.40 0.04 0.01 0.04 0.01 0.00 0.22 0.18
8.0: 0.41 0.04 0.01 0.04 0.01 0.01 0.21 0.21
8.2: 0.39 0.04 0.01 0.04 0.01 0.00 0.20 0.20
8.4: 0.43 0.04 0.01 0.03 0.01 0.00 0.24 0.19
8.6: 0.50 0.06 0.00 0.04 0.02 0.01 0.28 0.22
8.8: 0.64 0.08 0.01 0.06 0.03 0.01 0.31 0.33
9.0: 0.68 0.10 0.01 0.08 0.04 0.01 0.34 0.34
9.2: 0.79 0.12 0.01 0.11 0.05 0.01 0.38 0.41
9.4: 0.71 0.11 0.01 0.10 0.05 0.01 0.37 0.35
9.6: 0.71 0.11 0.01 0.09 0.04 0.01 0.35 0.36
9.8: 0.59 0.08 0.01 0.06 0.03 0.01 0.28 0.32
10.0: 0.49 0.05 0.01 0.04 0.02 0.01 0.24 0.25
10.2: 0.50 0.05 0.00 0.04 0.02 0.01 0.26 0.24
10.4: 0.48 0.05 0.00 0.03 0.02 0.01 0.24 0.24

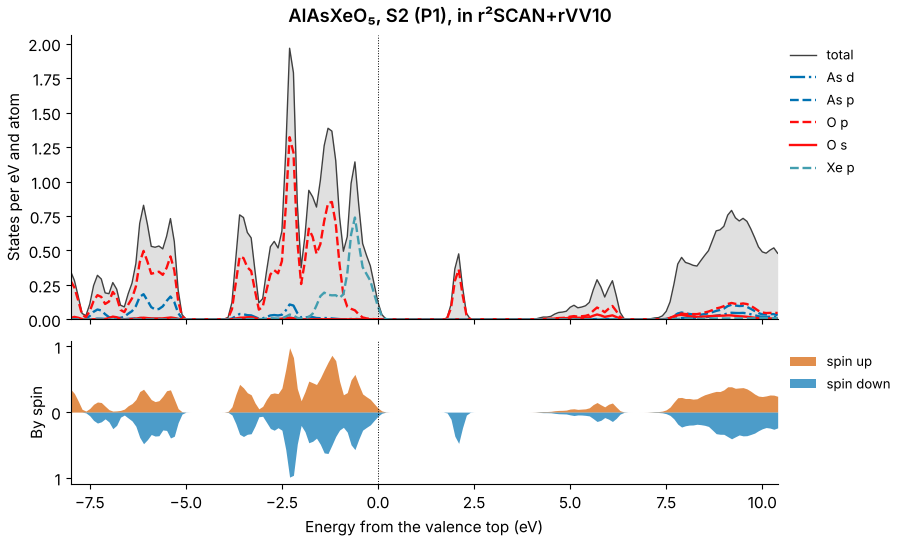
Density of states of S2, smeared by 0.1 eV. The gap on the k-mesh is 2.04 eV. The valence top has most weight on Xe p, and the conduction bottom on O p. No bands along a path were calculated for this cell of 64 atoms.

S3, an ordered state, has 16 atoms in the cell that was calculated.
Its relaxation, from the learned potential's structure, with the volume in Å³/atom, the pressure in GPa, the largest force in eV/Å and the energy in meV/atom above the last step's:
20.823 +0.77 0.365 +0.77
21.241 +0.47 0.365 +1.00
20.855 +0.08 0.055 +0.03
20.710 +0.03 0.012 -0.01
20.628 +0.01 0.017 0.00
Relaxed:
C2/m; a 9.589, b 5.536, c 12.840, α 90.0, β 104.5, γ 90.0
Al 4i 0.379 0.000 0.636
As 4i 0.213 0.500 0.638
Xe 4i 0.129 0.000 0.887
O 4i 0.167 0.500 0.504
O 4i 0.484 0.500 0.451
O 4i 0.934 0.500 0.315
O 8j 0.190 0.244 0.316
Al has 4 O at 1.73–1.74 Å; As has 4 O at 1.67 Å; O–O contacts of 1.21 Å.
By those neighbours, no two Al share an anion; no two As share an anion; no two Xe share an anion. All the bonds between cations and anions together form isolated groups and sheets.

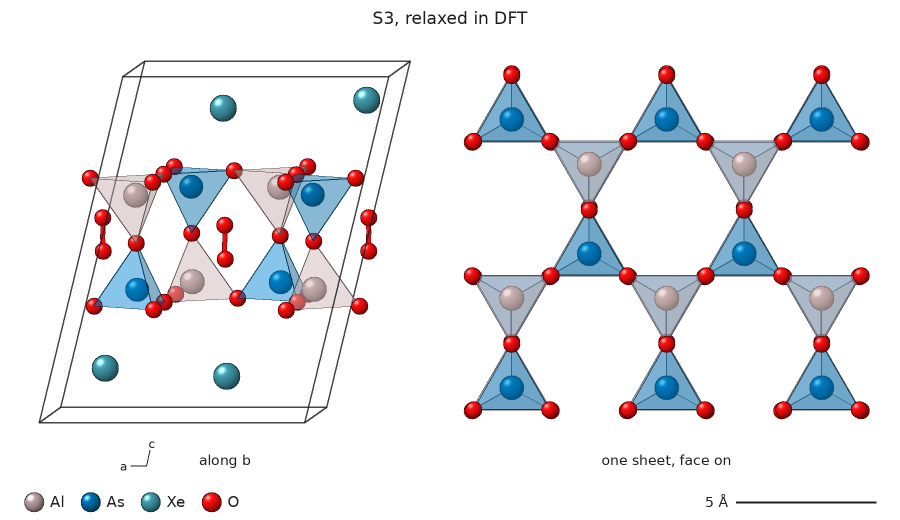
S3, relaxed in DFT, seen along b (left) and as one sheet, face on (right), with its conventional cell outlined. Polyhedra are drawn round Al and As.

Volume 20.63 Å³/atom. Energy +1.3 meV/atom above DFT's lowest, where the learned potential had +0.6 above its own lowest of these.
On the final k-mesh, 5×5×2, the largest force is 0.016 eV/Å.
The gap is 2.41 eV, and the smallest direct one 2.43 eV.
The valence top lies at 0.25 of the way from D_2 to A in the down spin, and is 95% Xe p and 5% O p. Its inverse masses along x, y and z are 0.12, 0.09 and 0.04 per electron mass.
The conduction bottom lies at Y_2 in the down spin, and is 98% O p. Its inverse masses along x, y and z are 0.08, 0.10 and 0.01 per electron mass.
The net moment's size is 2.00 μB for the 16 atoms, with O 0.00 to 0.86 in the atoms' spheres.
The relaxation and the bands in r²SCAN+rVV10 took 5394 s on 16 CPU cores (AMD EPYC).
The bands nearest the valence top, in eV from it, for the up spin:
Γ: -0.67 -0.45 -0.45 -0.41 -0.41 -0.13 -0.13 -0.09 4.68 5.51 7.64 8.07 8.19 8.40 9.06 9.06
C: -0.76 -0.75 -0.64 -0.63 -0.61 -0.11 -0.02 -0.01 6.52 6.54 8.41 8.53 8.90 9.03 9.35 9.36
C_2: -0.76 -0.75 -0.64 -0.63 -0.61 -0.11 -0.02 -0.01 6.52 6.54 8.41 8.53 8.90 9.03 9.35 9.36
Y_2: -0.89 -0.72 -0.68 -0.63 -0.48 -0.07 -0.06 -0.04 6.12 6.46 8.25 8.27 8.47 9.36 9.57 9.61
M_2: -0.88 -0.72 -0.72 -0.62 -0.50 -0.07 -0.05 -0.04 6.12 6.46 8.21 8.26 8.81 8.85 9.47 9.65
D: -0.76 -0.75 -0.64 -0.64 -0.61 -0.11 -0.01 -0.01 6.50 6.55 8.39 8.55 8.88 9.05 9.29 9.43
D_2: -0.76 -0.75 -0.64 -0.64 -0.61 -0.11 -0.01 -0.01 6.50 6.55 8.39 8.55 8.88 9.05 9.29 9.43
A: -0.64 -0.45 -0.45 -0.42 -0.41 -0.12 -0.12 -0.11 4.74 5.45 7.50 8.16 8.33 8.57 8.91 9.05
L_2: -0.89 -0.72 -0.68 -0.63 -0.48 -0.07 -0.06 -0.04 6.12 6.46 8.25 8.27 8.47 9.35 9.57 9.61
V_2: -0.88 -0.72 -0.72 -0.62 -0.50 -0.07 -0.05 -0.04 6.12 6.46 8.21 8.26 8.81 8.85 9.46 9.65
0.25 of the way from Γ to C: -0.66 -0.56 -0.55 -0.48 -0.43 -0.13 -0.12 -0.04 4.94 5.71 7.85 8.14 8.37 8.54 8.98 9.18
0.5 of the way from Γ to C: -0.76 -0.72 -0.64 -0.56 -0.49 -0.11 -0.10 -0.01 5.55 6.15 8.26 8.31 8.81 8.83 8.84 9.34
0.75 of the way from Γ to C: -0.78 -0.73 -0.65 -0.61 -0.56 -0.10 -0.05 0.00 6.18 6.52 8.36 8.47 8.95 9.03 9.21 9.28
0.25 of the way from C_2 to Y_2: -0.78 -0.74 -0.65 -0.63 -0.58 -0.11 -0.03 -0.01 6.40 6.57 8.36 8.50 8.85 9.02 9.39 9.44
0.5 of the way from C_2 to Y_2: -0.81 -0.73 -0.66 -0.63 -0.54 -0.10 -0.04 -0.02 6.27 6.54 8.31 8.39 8.66 9.23 9.39 9.50
0.75 of the way from C_2 to Y_2: -0.85 -0.72 -0.68 -0.63 -0.50 -0.08 -0.05 -0.03 6.16 6.49 8.27 8.30 8.52 9.37 9.46 9.55
0.25 of the way from Y_2 to Γ: -0.84 -0.72 -0.68 -0.59 -0.48 -0.10 -0.08 -0.01 5.87 6.34 8.14 8.42 8.56 9.13 9.24 9.50
0.5 of the way from Y_2 to Γ: -0.71 -0.68 -0.65 -0.55 -0.45 -0.14 -0.09 -0.01 5.36 6.00 8.03 8.32 8.68 8.74 8.89 9.34
0.75 of the way from Y_2 to Γ: -0.66 -0.53 -0.52 -0.47 -0.42 -0.14 -0.11 -0.05 4.88 5.66 7.78 8.14 8.32 8.52 8.99 9.16
0.25 of the way from Γ to M_2: -0.66 -0.53 -0.52 -0.47 -0.42 -0.14 -0.12 -0.05 4.87 5.66 7.79 8.13 8.32 8.51 8.99 9.17
0.5 of the way from Γ to M_2: -0.72 -0.68 -0.65 -0.56 -0.46 -0.13 -0.09 -0.01 5.35 6.01 8.11 8.27 8.67 8.75 8.82 9.32
0.75 of the way from Γ to M_2: -0.83 -0.72 -0.69 -0.61 -0.49 -0.09 -0.07 -0.01 5.87 6.34 8.22 8.33 8.78 8.87 9.12 9.45
0.25 of the way from M_2 to D: -0.83 -0.72 -0.71 -0.62 -0.51 -0.08 -0.04 -0.03 6.17 6.49 8.26 8.29 8.84 8.90 9.42 9.53
0.5 of the way from M_2 to D: -0.79 -0.73 -0.69 -0.62 -0.55 -0.09 -0.03 -0.02 6.29 6.55 8.35 8.37 8.90 9.03 9.27 9.44
0.75 of the way from M_2 to D: -0.77 -0.74 -0.66 -0.62 -0.59 -0.10 -0.02 -0.01 6.44 6.57 8.42 8.47 8.92 9.14 9.19 9.41
0.25 of the way from D_2 to A: -0.78 -0.73 -0.67 -0.64 -0.54 -0.10 -0.05 0.00 6.10 6.49 8.24 8.68 8.78 9.03 9.20 9.28
0.5 of the way from D_2 to A: -0.75 -0.71 -0.64 -0.58 -0.48 -0.11 -0.10 -0.01 5.50 6.09 7.99 8.60 8.73 8.87 9.07 9.12
0.75 of the way from D_2 to A: -0.61 -0.55 -0.54 -0.49 -0.43 -0.13 -0.12 -0.06 4.96 5.64 7.65 8.33 8.41 8.74 8.98 9.00
0.25 of the way from A to Γ: -0.65 -0.45 -0.45 -0.41 -0.41 -0.13 -0.12 -0.11 4.73 5.46 7.51 8.16 8.29 8.54 8.97 9.05
0.5 of the way from A to Γ: -0.66 -0.45 -0.45 -0.41 -0.41 -0.13 -0.12 -0.10 4.71 5.48 7.56 8.17 8.21 8.47 9.06 9.06
0.75 of the way from A to Γ: -0.67 -0.45 -0.45 -0.41 -0.41 -0.13 -0.12 -0.09 4.69 5.51 7.61 8.11 8.19 8.42 9.06 9.06
0.25 of the way from L_2 to Γ: -0.84 -0.72 -0.69 -0.59 -0.48 -0.10 -0.08 -0.01 5.87 6.34 8.14 8.42 8.55 9.13 9.24 9.50
0.5 of the way from L_2 to Γ: -0.71 -0.68 -0.65 -0.55 -0.45 -0.14 -0.10 -0.01 5.36 6.00 8.03 8.32 8.68 8.74 8.89 9.34
0.75 of the way from L_2 to Γ: -0.66 -0.53 -0.52 -0.47 -0.42 -0.14 -0.12 -0.05 4.88 5.66 7.78 8.14 8.32 8.52 9.00 9.16
0.25 of the way from Γ to V_2: -0.66 -0.53 -0.52 -0.47 -0.42 -0.14 -0.12 -0.05 4.87 5.66 7.79 8.13 8.32 8.51 8.99 9.17
0.5 of the way from Γ to V_2: -0.71 -0.68 -0.65 -0.56 -0.46 -0.13 -0.09 -0.01 5.35 6.00 8.11 8.27 8.67 8.75 8.82 9.32
0.75 of the way from Γ to V_2: -0.84 -0.72 -0.69 -0.61 -0.49 -0.09 -0.07 -0.01 5.87 6.34 8.22 8.33 8.78 8.87 9.12 9.45
The bands nearest the valence top, in eV from it, for the down spin:
Γ: -0.67 -0.43 -0.42 -0.42 -0.42 -0.13 -0.12 -0.08 2.48 2.48 4.70 5.53 7.65 8.09 8.32 8.58
C: -1.16 -0.91 -0.64 -0.63 -0.61 -0.11 -0.01 -0.01 2.44 2.44 6.54 6.57 8.46 8.60 9.06 9.18
C_2: -1.16 -0.91 -0.64 -0.63 -0.61 -0.11 -0.01 -0.01 2.44 2.44 6.54 6.57 8.46 8.60 9.06 9.18
Y_2: -0.92 -0.90 -0.71 -0.63 -0.48 -0.07 -0.06 -0.04 2.41 2.47 6.16 6.49 8.28 8.37 8.49 9.39
M_2: -0.93 -0.88 -0.72 -0.63 -0.50 -0.07 -0.06 -0.03 2.41 2.47 6.15 6.49 8.24 8.31 8.86 9.00
D: -1.16 -0.91 -0.64 -0.63 -0.61 -0.11 -0.01 -0.01 2.44 2.44 6.53 6.58 8.45 8.62 9.02 9.23
D_2: -1.16 -0.91 -0.64 -0.63 -0.61 -0.11 -0.01 -0.01 2.44 2.44 6.53 6.58 8.45 8.62 9.02 9.23
A: -0.64 -0.43 -0.42 -0.42 -0.41 -0.13 -0.13 -0.11 2.48 2.48 4.76 5.46 7.51 8.28 8.38 8.58
L_2: -0.93 -0.90 -0.71 -0.63 -0.48 -0.07 -0.06 -0.04 2.41 2.47 6.15 6.49 8.28 8.37 8.49 9.38
V_2: -0.93 -0.88 -0.72 -0.63 -0.50 -0.07 -0.05 -0.04 2.41 2.47 6.15 6.49 8.24 8.31 8.86 9.00
0.25 of the way from Γ to C: -0.65 -0.54 -0.53 -0.48 -0.44 -0.13 -0.12 -0.05 2.47 2.48 4.97 5.73 7.85 8.17 8.50 8.75
0.5 of the way from Γ to C: -0.81 -0.75 -0.64 -0.57 -0.50 -0.11 -0.10 -0.01 2.44 2.47 5.58 6.17 8.31 8.31 8.85 8.96
0.75 of the way from Γ to C: -1.06 -0.90 -0.65 -0.62 -0.56 -0.10 -0.05 0.00 2.43 2.46 6.21 6.55 8.43 8.50 9.06 9.13
0.25 of the way from C_2 to Y_2: -1.10 -0.91 -0.66 -0.63 -0.58 -0.10 -0.02 -0.01 2.43 2.45 6.43 6.59 8.41 8.59 8.87 9.26
0.5 of the way from C_2 to Y_2: -1.02 -0.90 -0.68 -0.63 -0.54 -0.10 -0.04 -0.02 2.42 2.46 6.30 6.56 8.35 8.50 8.67 9.38
0.75 of the way from C_2 to Y_2: -0.95 -0.90 -0.70 -0.63 -0.50 -0.08 -0.05 -0.03 2.41 2.47 6.19 6.51 8.30 8.40 8.54 9.39
0.25 of the way from Y_2 to Γ: -0.89 -0.82 -0.69 -0.61 -0.47 -0.10 -0.08 -0.01 2.42 2.47 5.90 6.37 8.20 8.44 8.62 9.21
0.5 of the way from Y_2 to Γ: -0.70 -0.67 -0.65 -0.56 -0.46 -0.14 -0.10 -0.02 2.45 2.47 5.38 6.02 8.05 8.35 8.83 8.83
0.75 of the way from Y_2 to Γ: -0.66 -0.51 -0.50 -0.47 -0.43 -0.14 -0.12 -0.06 2.47 2.48 4.90 5.67 7.78 8.17 8.45 8.71
0.25 of the way from Γ to M_2: -0.66 -0.51 -0.50 -0.47 -0.44 -0.14 -0.11 -0.06 2.47 2.48 4.90 5.67 7.79 8.16 8.45 8.70
0.5 of the way from Γ to M_2: -0.70 -0.67 -0.65 -0.56 -0.47 -0.13 -0.09 -0.02 2.45 2.47 5.38 6.03 8.12 8.30 8.79 8.84
0.75 of the way from Γ to M_2: -0.89 -0.82 -0.69 -0.62 -0.49 -0.10 -0.07 -0.01 2.42 2.47 5.90 6.37 8.26 8.36 8.81 9.05
0.25 of the way from M_2 to D: -0.96 -0.89 -0.71 -0.63 -0.52 -0.08 -0.05 -0.03 2.42 2.47 6.20 6.52 8.29 8.35 8.91 9.03
0.5 of the way from M_2 to D: -1.04 -0.90 -0.69 -0.62 -0.55 -0.09 -0.03 -0.02 2.42 2.46 6.32 6.57 8.39 8.43 9.04 9.10
0.75 of the way from M_2 to D: -1.13 -0.91 -0.66 -0.62 -0.59 -0.11 -0.02 -0.01 2.43 2.45 6.47 6.60 8.46 8.54 9.18 9.20
0.25 of the way from D_2 to A: -1.03 -0.88 -0.67 -0.63 -0.54 -0.10 -0.05 0.00 2.43 2.46 6.13 6.51 8.30 8.75 8.81 9.18
0.5 of the way from D_2 to A: -0.77 -0.72 -0.66 -0.58 -0.48 -0.11 -0.10 -0.01 2.44 2.47 5.53 6.11 8.03 8.63 8.84 8.93
0.75 of the way from D_2 to A: -0.65 -0.52 -0.52 -0.49 -0.43 -0.13 -0.12 -0.06 2.47 2.48 4.99 5.66 7.67 8.45 8.46 8.75
0.25 of the way from A to Γ: -0.65 -0.43 -0.42 -0.42 -0.42 -0.13 -0.13 -0.10 2.48 2.48 4.75 5.47 7.53 8.28 8.33 8.59
0.5 of the way from A to Γ: -0.66 -0.43 -0.42 -0.42 -0.42 -0.13 -0.13 -0.10 2.48 2.48 4.73 5.50 7.57 8.22 8.30 8.60
0.75 of the way from A to Γ: -0.67 -0.43 -0.42 -0.42 -0.42 -0.13 -0.13 -0.09 2.48 2.48 4.71 5.52 7.62 8.13 8.31 8.59
0.25 of the way from L_2 to Γ: -0.89 -0.83 -0.69 -0.61 -0.47 -0.10 -0.08 -0.01 2.42 2.47 5.90 6.36 8.20 8.44 8.62 9.20
0.5 of the way from L_2 to Γ: -0.70 -0.67 -0.66 -0.56 -0.46 -0.14 -0.10 -0.02 2.44 2.48 5.38 6.02 8.05 8.34 8.83 8.84
0.75 of the way from L_2 to Γ: -0.66 -0.51 -0.50 -0.47 -0.43 -0.14 -0.12 -0.06 2.47 2.48 4.90 5.67 7.78 8.17 8.45 8.71
0.25 of the way from Γ to V_2: -0.66 -0.51 -0.50 -0.47 -0.43 -0.13 -0.12 -0.06 2.47 2.48 4.90 5.67 7.79 8.16 8.45 8.70
0.5 of the way from Γ to V_2: -0.70 -0.67 -0.65 -0.56 -0.47 -0.13 -0.09 -0.02 2.44 2.48 5.38 6.02 8.12 8.30 8.79 8.84
0.75 of the way from Γ to V_2: -0.89 -0.82 -0.69 -0.62 -0.49 -0.10 -0.07 -0.01 2.42 2.47 5.90 6.37 8.26 8.36 8.81 9.05
The density of states per eV and atom, smeared by 0.1 eV, against the energy in eV from the valence top. An orbital's share counts only what lies in the atoms' spheres. Energies with no states are left out. Columns: total, O p, As s, As p, As d, Xe p, Xe d, up, down.
-8.0: 0.03 0.02 0.00 0.00 0.00 0.00 0.00 0.03 0.00
-7.8: 0.46 0.36 0.00 0.00 0.00 0.00 0.00 0.46 0.00
-7.6: 0.32 0.26 0.00 0.00 0.00 0.00 0.00 0.32 0.00
-7.4: 0.13 0.10 0.00 0.00 0.00 0.00 0.00 0.13 0.00
-7.2: 0.04 0.02 0.00 0.01 0.00 0.00 0.00 0.02 0.02
-7.0: 0.28 0.15 0.00 0.06 0.00 0.00 0.00 0.13 0.14
-6.8: 0.25 0.14 0.00 0.06 0.00 0.00 0.00 0.12 0.13
-6.6: 0.21 0.15 0.00 0.01 0.00 0.00 0.00 0.03 0.18
-6.4: 0.20 0.14 0.00 0.01 0.00 0.00 0.00 0.02 0.17
-6.2: 0.10 0.06 0.00 0.02 0.00 0.00 0.00 0.05 0.05
-6.0: 0.24 0.14 0.00 0.06 0.00 0.00 0.00 0.13 0.12
-5.8: 0.81 0.48 0.00 0.19 0.01 0.00 0.00 0.36 0.45
-5.6: 0.62 0.38 0.00 0.12 0.01 0.00 0.00 0.23 0.38
-5.4: 0.54 0.35 0.00 0.07 0.00 0.00 0.00 0.16 0.38
-5.2: 0.50 0.31 0.00 0.10 0.01 0.00 0.00 0.25 0.25
-5.0: 0.73 0.46 0.00 0.17 0.01 0.00 0.00 0.32 0.41
-4.8: 0.16 0.10 0.00 0.04 0.00 0.00 0.00 0.04 0.12
-3.4: 0.17 0.10 0.00 0.00 0.01 0.00 0.00 0.11 0.06
-3.2: 0.79 0.47 0.00 0.00 0.04 0.00 0.00 0.43 0.36
-3.0: 0.63 0.38 0.00 0.01 0.03 0.00 0.00 0.29 0.34
-2.8: 0.28 0.17 0.00 0.00 0.01 0.00 0.00 0.11 0.17
-2.6: 0.19 0.12 0.00 0.00 0.01 0.00 0.00 0.11 0.08
-2.4: 0.61 0.37 0.00 0.00 0.03 0.01 0.00 0.31 0.30
-2.2: 0.45 0.29 0.00 0.00 0.02 0.01 0.00 0.26 0.19
-2.0: 1.40 0.94 0.00 0.01 0.08 0.02 0.00 0.74 0.66
-1.8: 1.64 1.11 0.00 0.01 0.09 0.03 0.00 0.73 0.90
-1.6: 0.35 0.24 0.00 0.00 0.01 0.01 0.00 0.17 0.18
-1.4: 0.93 0.67 0.00 0.00 0.02 0.01 0.00 0.47 0.46
-1.2: 0.65 0.47 0.00 0.00 0.01 0.01 0.00 0.32 0.33
-1.0: 1.03 0.76 0.00 0.00 0.01 0.02 0.00 0.56 0.48
-0.8: 1.32 0.80 0.00 0.00 0.01 0.19 0.00 0.85 0.47
-0.6: 1.54 0.40 0.00 0.00 0.01 0.68 0.00 0.84 0.70
-0.4: 0.51 0.08 0.00 0.00 0.00 0.28 0.00 0.25 0.25
-0.2: 0.66 0.02 0.00 0.00 0.00 0.45 0.00 0.33 0.33
0.0: 1.14 0.04 0.00 0.00 0.00 0.78 0.00 0.57 0.57
0.2: 0.07 0.00 0.00 0.00 0.00 0.05 0.00 0.03 0.03
2.2: 0.02 0.02 0.00 0.00 0.00 0.00 0.00 0.00 0.02
2.4: 0.43 0.33 0.00 0.00 0.00 0.00 0.00 0.00 0.43
2.6: 0.17 0.13 0.00 0.00 0.00 0.00 0.00 0.00 0.17
4.6: 0.01 0.00 0.00 0.00 0.00 0.00 0.00 0.01 0.00
4.8: 0.01 0.00 0.00 0.00 0.00 0.00 0.00 0.01 0.01
5.0: 0.03 0.01 0.01 0.00 0.00 0.00 0.00 0.02 0.01
5.2: 0.11 0.02 0.02 0.00 0.00 0.00 0.00 0.05 0.06
5.4: 0.02 0.00 0.00 0.00 0.00 0.00 0.00 0.01 0.01
5.6: 0.03 0.01 0.01 0.00 0.00 0.00 0.00 0.02 0.01
5.8: 0.25 0.07 0.05 0.00 0.00 0.00 0.00 0.13 0.12
6.0: 0.17 0.05 0.03 0.00 0.00 0.00 0.00 0.08 0.09
6.2: 0.13 0.04 0.03 0.00 0.00 0.00 0.00 0.07 0.05
6.4: 0.34 0.11 0.07 0.00 0.00 0.00 0.00 0.16 0.17
6.6: 0.14 0.05 0.03 0.00 0.00 0.00 0.00 0.06 0.07
6.8: 0.01 0.00 0.00 0.00 0.00 0.00 0.00 0.00 0.01
7.4: 0.01 0.00 0.00 0.00 0.00 0.00 0.00 0.00 0.00
7.6: 0.02 0.00 0.00 0.00 0.00 0.00 0.00 0.01 0.01
7.8: 0.08 0.01 0.00 0.00 0.00 0.00 0.00 0.04 0.04
8.0: 0.11 0.01 0.00 0.01 0.00 0.00 0.00 0.07 0.05
8.2: 0.36 0.03 0.00 0.04 0.01 0.01 0.00 0.20 0.16
8.4: 0.56 0.05 0.00 0.06 0.01 0.01 0.01 0.30 0.26
8.6: 0.41 0.04 0.01 0.03 0.01 0.00 0.01 0.19 0.23
8.8: 0.47 0.04 0.00 0.03 0.01 0.01 0.02 0.26 0.21
9.0: 0.55 0.06 0.01 0.05 0.02 0.01 0.01 0.29 0.26
9.2: 0.63 0.08 0.01 0.07 0.03 0.01 0.01 0.33 0.29
9.4: 0.73 0.10 0.01 0.09 0.04 0.01 0.01 0.35 0.38
9.6: 0.61 0.10 0.01 0.07 0.03 0.01 0.01 0.31 0.30
9.8: 0.61 0.10 0.01 0.09 0.04 0.01 0.01 0.31 0.30
10.0: 0.77 0.12 0.01 0.10 0.05 0.01 0.02 0.37 0.40
10.2: 0.53 0.08 0.01 0.06 0.03 0.01 0.02 0.25 0.28
10.4: 0.55 0.06 0.01 0.04 0.02 0.01 0.03 0.28 0.27
10.6: 0.42 0.04 0.00 0.03 0.02 0.00 0.03 0.17 0.26
10.8: 0.41 0.03 0.00 0.02 0.01 0.00 0.03 0.23 0.18
11.0: 0.80 0.08 0.00 0.04 0.02 0.01 0.07 0.47 0.32
11.2: 0.72 0.08 0.00 0.03 0.02 0.01 0.06 0.33 0.39

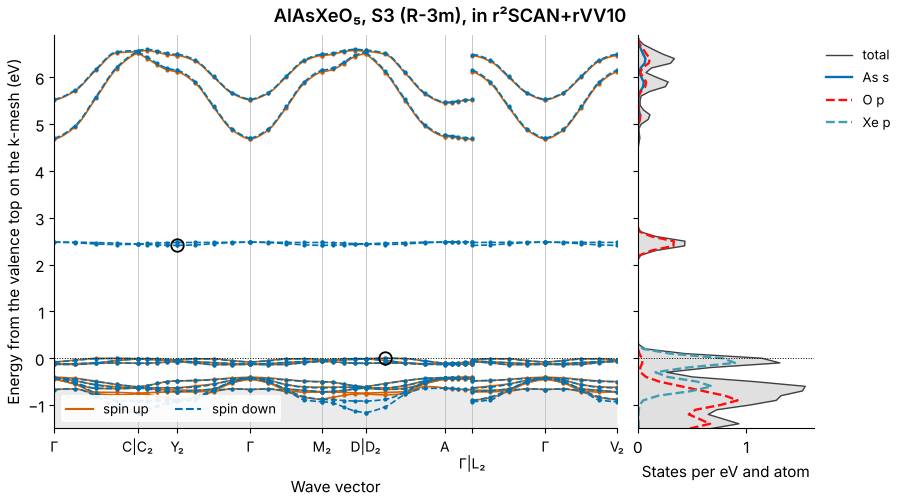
Bands and density of states of S3, in its cell of 16 atoms. The gap is 2.41 eV and indirect. The valence top lies between D₂ and A with most weight on Xe p, and the conduction bottom at Y₂ with most on O p. Dots are calculated levels and lines join them in order of energy; only 16 bands round the valence top were kept for each spin, and any others lie in the grey areas. Rings mark the band edges.

S4, an ordered state, has 32 atoms in the cell that was calculated.
Its relaxation, from the learned potential's structure, with the volume in Å³/atom, the pressure in GPa, the largest force in eV/Å and the energy in meV/atom above the last step's:
20.800 +0.81 0.316 +0.97
21.131 +0.56 0.316 +1.06
20.909 +0.06 0.058 +0.04
20.852 -0.03 0.011 +0.01
20.685 -0.02 0.053 +0.04
20.741 -0.01 0.012 +0.02
20.996 0.00 0.073 +0.06
20.827 -0.02 0.009 0.00
Relaxed:
P-1; a 5.536, b 5.536, c 25.107, α 90.0, β 90.0, γ 60.0
Al 2i 0.999 0.502 0.682
Al 2i 0.668 0.165 0.183
As 2i 0.332 0.835 0.681
As 2i 0.001 0.498 0.182
Xe 2i 0.666 0.168 0.557
Xe 2i 0.334 0.832 0.057
O 2i 0.332 0.835 0.748
O 2i 0.335 0.831 0.275
O 2i 0.831 0.328 0.342
O 2i 0.831 0.839 0.342
O 2i 0.342 0.328 0.342
O 2i 0.001 0.498 0.249
O 2i 0.665 0.168 0.774
O 2i 0.162 0.664 0.841
O 2i 0.161 0.176 0.841
O 2i 0.673 0.665 0.841
Al has 4 O at 1.73–1.74 Å; As has 4 O at 1.67 Å; O–O contacts of 1.21 Å.
By those neighbours, no two Al share an anion; no two As share an anion; no two Xe share an anion. All the bonds between cations and anions together form isolated groups and sheets.

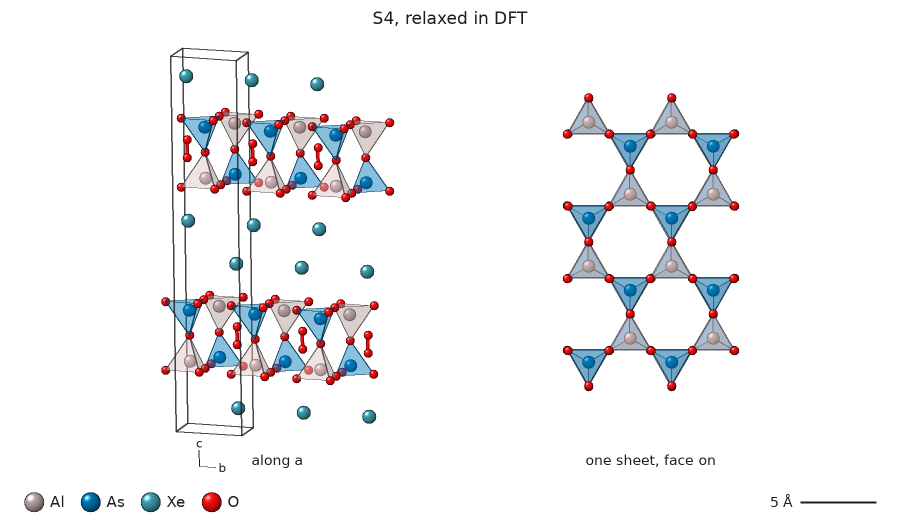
S4, relaxed in DFT, seen along a (left) and as one sheet, face on (right), with its conventional cell outlined. Polyhedra are drawn round Al and As.

Volume 20.83 Å³/atom. Energy +1.3 meV/atom above DFT's lowest, where the learned potential had +0.6 above its own lowest of these.
On the final k-mesh, 5×5×1, the largest force is 0.018 eV/Å.
The gap is 2.42 eV, and the smallest direct one 2.43 eV.
The valence top lies at k = (0.400, 0.200, 0.000) in the calculated cell's axes in the down spin, and is 95% Xe p and 4% O p. Its inverse masses along x, y and z are 0.11, 0.08 and 0.01 per electron mass.
The conduction bottom lies at X in the down spin, and is 98% O p, 2-fold degenerate or nearly so. Its inverse masses along x, y and z, as a mean over those bands, are 0.10, 0.08 and 0.00 per electron mass.
The net moment's size is 4.00 μB for the 32 atoms, with O 0.00 to 0.86 in the atoms' spheres.
The relaxation and the bands in r²SCAN+rVV10 took 14234 s on 16 CPU cores (Intel(R) Xeon(R) Processor).
The bands nearest the valence top, in eV from it, for the up spin:
Γ: -0.38 -0.38 -0.13 -0.13 -0.12 -0.12 -0.10 -0.08 4.69 4.75 5.46 5.53 7.47 7.62 8.08 8.17
X: -0.47 -0.46 -0.08 -0.07 -0.07 -0.06 -0.05 -0.03 6.13 6.13 6.47 6.47 8.20 8.25 8.27 8.28
Y: -0.39 -0.38 -0.13 -0.13 -0.12 -0.12 -0.09 -0.09 4.72 4.72 5.50 5.50 7.52 7.55 8.17 8.18
Z: -0.47 -0.46 -0.08 -0.07 -0.06 -0.05 -0.05 -0.04 6.13 6.13 6.47 6.47 8.20 8.25 8.27 8.28
R: -0.47 -0.46 -0.08 -0.07 -0.06 -0.06 -0.05 -0.04 6.13 6.13 6.47 6.48 8.21 8.25 8.27 8.27
T: -0.47 -0.46 -0.08 -0.07 -0.06 -0.06 -0.05 -0.04 6.13 6.13 6.47 6.48 8.21 8.25 8.27 8.27
U: -0.47 -0.46 -0.08 -0.07 -0.07 -0.06 -0.05 -0.04 6.13 6.13 6.47 6.47 8.20 8.25 8.27 8.28
V: -0.47 -0.46 -0.08 -0.07 -0.06 -0.06 -0.05 -0.04 6.13 6.13 6.47 6.48 8.21 8.25 8.27 8.27
0.5 of the way from Γ to X: -0.43 -0.43 -0.14 -0.12 -0.10 -0.09 -0.02 -0.01 5.36 5.38 6.00 6.02 7.90 8.13 8.22 8.52
0.5 of the way from Y to Γ: -0.38 -0.38 -0.13 -0.13 -0.12 -0.12 -0.10 -0.08 4.70 4.74 5.47 5.52 7.49 7.59 8.12 8.17
0.5 of the way from Γ to Z: -0.43 -0.43 -0.14 -0.12 -0.10 -0.09 -0.02 -0.01 5.36 5.38 6.00 6.02 7.90 8.13 8.22 8.52
0.5 of the way from R to Γ: -0.43 -0.43 -0.14 -0.12 -0.10 -0.09 -0.02 -0.01 5.36 5.38 6.00 6.01 7.91 8.07 8.29 8.50
0.5 of the way from Γ to T: -0.43 -0.43 -0.14 -0.12 -0.10 -0.09 -0.02 -0.01 5.36 5.38 6.00 6.02 7.92 8.04 8.32 8.49
0.5 of the way from U to Γ: -0.43 -0.43 -0.14 -0.12 -0.10 -0.09 -0.02 -0.01 5.36 5.38 6.00 6.02 7.90 8.13 8.22 8.52
0.5 of the way from Γ to V: -0.43 -0.43 -0.14 -0.12 -0.10 -0.09 -0.02 -0.01 5.36 5.38 6.00 6.02 7.92 8.04 8.32 8.49
The bands nearest the valence top, in eV from it, for the down spin:
Γ: -0.39 -0.39 -0.13 -0.13 -0.13 -0.12 -0.10 -0.08 2.48 2.48 2.48 2.48 4.71 4.77 5.48 5.54
X: -0.48 -0.46 -0.08 -0.07 -0.07 -0.06 -0.05 -0.04 2.42 2.42 2.48 2.48 6.16 6.16 6.50 6.50
Y: -0.39 -0.39 -0.13 -0.13 -0.13 -0.12 -0.09 -0.09 2.48 2.48 2.48 2.48 4.74 4.74 5.51 5.51
Z: -0.47 -0.46 -0.08 -0.07 -0.06 -0.06 -0.05 -0.04 2.42 2.42 2.48 2.48 6.16 6.16 6.50 6.50
R: -0.47 -0.46 -0.08 -0.07 -0.06 -0.06 -0.05 -0.04 2.42 2.42 2.48 2.48 6.16 6.16 6.50 6.50
T: -0.47 -0.46 -0.08 -0.07 -0.06 -0.06 -0.05 -0.04 2.42 2.42 2.48 2.48 6.16 6.16 6.50 6.50
U: -0.48 -0.46 -0.08 -0.07 -0.07 -0.06 -0.05 -0.04 2.42 2.42 2.48 2.48 6.16 6.16 6.50 6.50
V: -0.47 -0.46 -0.08 -0.07 -0.07 -0.06 -0.05 -0.04 2.42 2.42 2.48 2.48 6.16 6.16 6.50 6.50
0.5 of the way from Γ to X: -0.44 -0.43 -0.14 -0.13 -0.10 -0.09 -0.02 -0.02 2.45 2.45 2.48 2.48 5.39 5.41 6.02 6.04
0.5 of the way from Y to Γ: -0.39 -0.39 -0.13 -0.13 -0.13 -0.12 -0.10 -0.08 2.48 2.48 2.48 2.48 4.72 4.76 5.49 5.53
0.5 of the way from Γ to Z: -0.44 -0.43 -0.14 -0.12 -0.10 -0.09 -0.02 -0.01 2.45 2.45 2.48 2.48 5.39 5.41 6.02 6.04
0.5 of the way from R to Γ: -0.44 -0.43 -0.14 -0.13 -0.10 -0.09 -0.02 -0.02 2.45 2.45 2.48 2.48 5.39 5.40 6.02 6.03
0.5 of the way from Γ to T: -0.44 -0.43 -0.14 -0.13 -0.10 -0.10 -0.02 -0.01 2.45 2.45 2.48 2.48 5.39 5.41 6.02 6.04
0.5 of the way from U to Γ: -0.44 -0.43 -0.14 -0.12 -0.10 -0.09 -0.02 -0.02 2.45 2.45 2.48 2.48 5.39 5.41 6.02 6.04
0.5 of the way from Γ to V: -0.44 -0.43 -0.14 -0.13 -0.10 -0.09 -0.02 -0.02 2.45 2.45 2.48 2.48 5.39 5.41 6.02 6.04
The density of states per eV and atom, smeared by 0.1 eV, against the energy in eV from the valence top. An orbital's share counts only what lies in the atoms' spheres. Energies with no states are left out. Columns: total, O p, As s, As p, As d, Xe p, up, down.
-8.0: 0.03 0.02 0.00 0.00 0.00 0.00 0.03 0.00
-7.8: 0.45 0.35 0.00 0.00 0.00 0.00 0.45 0.00
-7.6: 0.33 0.26 0.00 0.00 0.00 0.00 0.33 0.00
-7.4: 0.13 0.11 0.00 0.00 0.00 0.00 0.13 0.00
-7.2: 0.03 0.02 0.00 0.01 0.00 0.00 0.02 0.02
-7.0: 0.27 0.15 0.00 0.06 0.00 0.00 0.13 0.14
-6.8: 0.26 0.14 0.00 0.06 0.00 0.00 0.13 0.13
-6.6: 0.21 0.15 0.00 0.02 0.00 0.00 0.04 0.18
-6.4: 0.20 0.14 0.00 0.01 0.00 0.00 0.02 0.17
-6.2: 0.11 0.06 0.00 0.02 0.00 0.00 0.05 0.06
-6.0: 0.22 0.13 0.00 0.05 0.00 0.00 0.12 0.11
-5.8: 0.81 0.48 0.00 0.19 0.01 0.00 0.36 0.45
-5.6: 0.62 0.38 0.00 0.12 0.01 0.00 0.23 0.39
-5.4: 0.54 0.35 0.00 0.07 0.01 0.00 0.16 0.38
-5.2: 0.49 0.31 0.00 0.10 0.01 0.00 0.24 0.25
-5.0: 0.74 0.46 0.00 0.17 0.01 0.00 0.33 0.40
-4.8: 0.18 0.12 0.00 0.04 0.00 0.00 0.04 0.14
-3.4: 0.16 0.10 0.00 0.00 0.01 0.00 0.10 0.06
-3.2: 0.78 0.47 0.00 0.00 0.04 0.00 0.43 0.35
-3.0: 0.62 0.37 0.00 0.01 0.03 0.00 0.29 0.33
-2.8: 0.31 0.18 0.00 0.00 0.02 0.00 0.12 0.19
-2.6: 0.17 0.10 0.00 0.00 0.01 0.00 0.10 0.07
-2.4: 0.60 0.37 0.00 0.00 0.03 0.01 0.31 0.29
-2.2: 0.45 0.29 0.00 0.00 0.03 0.01 0.26 0.20
-2.0: 1.30 0.87 0.00 0.01 0.07 0.02 0.69 0.60
-1.8: 1.75 1.19 0.00 0.01 0.10 0.03 0.80 0.96
-1.6: 0.35 0.24 0.00 0.00 0.01 0.01 0.17 0.19
-1.4: 0.93 0.67 0.00 0.00 0.02 0.01 0.47 0.46
-1.2: 0.64 0.47 0.00 0.00 0.01 0.01 0.32 0.32
-1.0: 1.00 0.74 0.00 0.00 0.01 0.01 0.54 0.46
-0.8: 1.25 0.82 0.00 0.00 0.01 0.13 0.81 0.44
-0.6: 1.53 0.40 0.00 0.00 0.01 0.67 0.84 0.69
-0.4: 0.64 0.09 0.00 0.00 0.00 0.36 0.32 0.32
-0.2: 0.70 0.02 0.00 0.00 0.00 0.47 0.35 0.35
0.0: 1.12 0.03 0.00 0.00 0.00 0.77 0.56 0.56
0.2: 0.06 0.00 0.00 0.00 0.00 0.04 0.03 0.03
2.2: 0.02 0.02 0.00 0.00 0.00 0.00 0.00 0.02
2.4: 0.43 0.32 0.00 0.00 0.00 0.00 0.00 0.43
2.6: 0.17 0.13 0.00 0.00 0.00 0.00 0.00 0.17
4.6: 0.01 0.00 0.00 0.00 0.00 0.00 0.01 0.00
4.8: 0.02 0.00 0.00 0.00 0.00 0.00 0.01 0.01
5.0: 0.03 0.01 0.00 0.00 0.00 0.00 0.02 0.01
5.2: 0.11 0.02 0.02 0.00 0.00 0.00 0.06 0.06
5.4: 0.02 0.00 0.00 0.00 0.00 0.00 0.01 0.01
5.6: 0.03 0.01 0.01 0.00 0.00 0.00 0.02 0.01
5.8: 0.24 0.07 0.05 0.00 0.00 0.00 0.13 0.11
6.0: 0.18 0.05 0.04 0.00 0.00 0.00 0.08 0.10
6.2: 0.11 0.04 0.02 0.00 0.00 0.00 0.06 0.05
6.4: 0.34 0.11 0.07 0.00 0.00 0.00 0.17 0.18
6.6: 0.14 0.05 0.03 0.00 0.00 0.00 0.07 0.08
6.8: 0.01 0.00 0.00 0.00 0.00 0.00 0.00 0.01
7.4: 0.01 0.00 0.00 0.00 0.00 0.00 0.00 0.00
7.6: 0.03 0.00 0.00 0.00 0.00 0.00 0.01 0.01
7.8: 0.07 0.01 0.00 0.00 0.00 0.00 0.04 0.04
8.0: 0.12 0.01 0.00 0.01 0.00 0.00 0.07 0.05
8.2: 0.34 0.03 0.00 0.04 0.01 0.01 0.19 0.15
8.4: 0.56 0.05 0.00 0.06 0.01 0.01 0.30 0.26
8.6: 0.45 0.04 0.01 0.04 0.01 0.01 0.21 0.24
8.8: 0.43 0.04 0.01 0.03 0.01 0.01 0.23 0.20
9.0: 0.56 0.07 0.01 0.05 0.02 0.01 0.31 0.25
9.2: 0.59 0.08 0.01 0.06 0.03 0.01 0.32 0.27
9.4: 0.68 0.10 0.01 0.08 0.04 0.01 0.30 0.39
9.6: 0.62 0.10 0.01 0.07 0.03 0.01 0.34 0.29
9.8: 0.75 0.12 0.01 0.11 0.05 0.01 0.39 0.37
10.0: 0.79 0.12 0.01 0.11 0.05 0.01 0.38 0.42
10.2: 0.48 0.08 0.01 0.06 0.03 0.01 0.23 0.26
10.4: 0.50 0.06 0.01 0.04 0.02 0.01 0.24 0.26
10.6: 0.39 0.04 0.00 0.03 0.01 0.00 0.19 0.19
10.8: 0.63 0.05 0.00 0.03 0.02 0.01 0.32 0.31

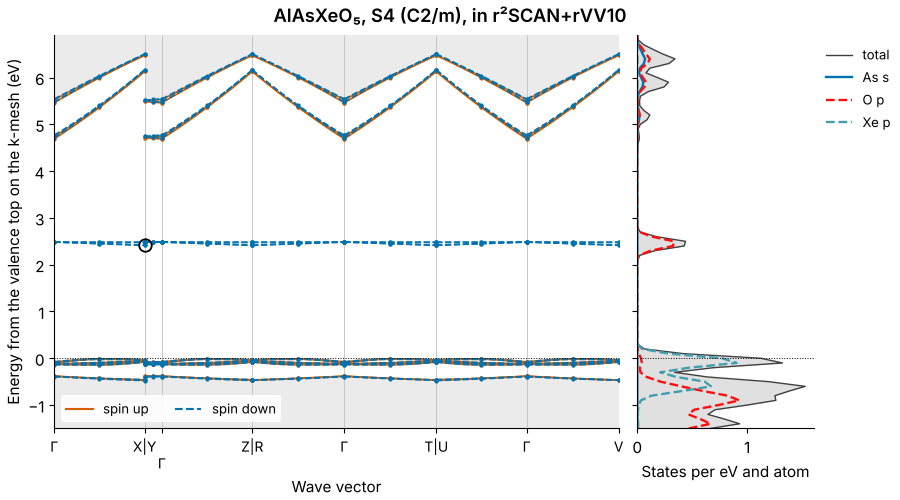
Bands and density of states of S4, in its cell of 32 atoms. The gap is 2.42 eV and indirect. The valence top lies at k = (0.40, 0.20, 0.00) in the calculated cell's axes with most weight on Xe p, and the conduction bottom at X with most on O p. Dots are calculated levels and lines join them in order of energy; only 16 bands round the valence top were kept for each spin, and any others lie in the grey areas. A ring marks the conduction bottom.

S5, an ordered state, has 16 atoms in the cell that was calculated.
Its relaxation, from the learned potential's structure, with the volume in Å³/atom, the pressure in GPa, the largest force in eV/Å and the energy in meV/atom above the last step's:
20.793 +0.79 0.449 +0.94
21.210 +0.51 0.448 +1.14
20.835 +0.09 0.067 +0.03
20.720 +0.02 0.014 -0.02
20.616 +0.02 0.015 0.00
Relaxed:
R-3m; a 5.537, b 5.537, c 37.278, α 90.0, β 90.0, γ 120.0
Al 6c 0.333 0.667 0.455
As 6c 0.667 0.333 0.454
Xe 6c 0.000 0.000 0.371
O 6c 0.667 0.333 0.499
O 6c 0.333 0.667 0.183
O 18h 0.829 0.171 0.228
Al has 4 O at 1.73–1.74 Å; As has 4 O at 1.67 Å; O–O contacts of 1.21 Å.
By those neighbours, no two Al share an anion; no two As share an anion; no two Xe share an anion. All the bonds between cations and anions together form isolated groups and sheets.

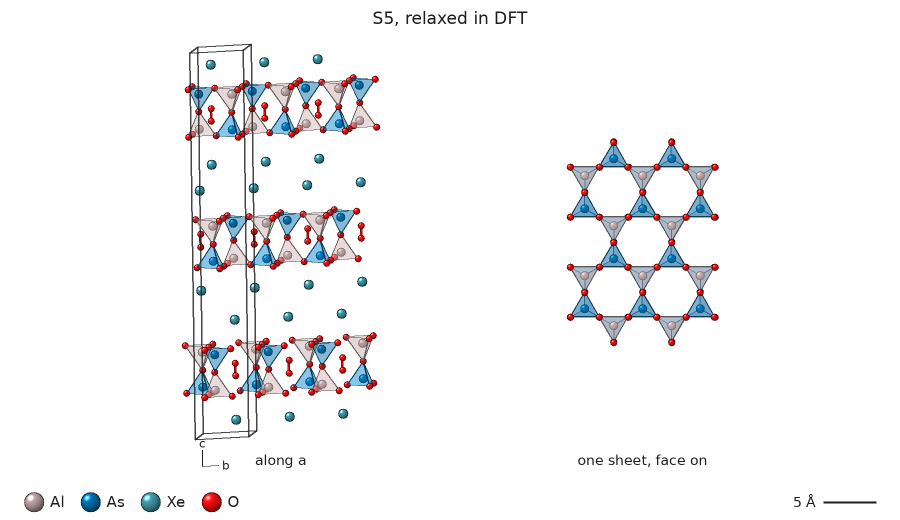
S5, relaxed in DFT, seen along a (left) and as one sheet, face on (right), with its conventional cell outlined. Polyhedra are drawn round Al and As.

Volume 20.62 Å³/atom. Energy +1.4 meV/atom above DFT's lowest, where the learned potential had +0.6 above its own lowest of these.
On the final k-mesh, 5×5×2, the largest force is 0.017 eV/Å.
The gap is 2.41 eV, and the smallest direct one 2.43 eV.
The valence top lies at 0.75 of the way from T to H_2 in the down spin, and is 95% Xe p and 5% O p. Its inverse masses along x, y and z are 0.12, 0.09 and 0.04 per electron mass.
The conduction bottom lies at L in the down spin, and is 98% O p. Its inverse masses along x, y and z are 0.10, 0.07 and 0.00 per electron mass.
The net moment's size is 2.00 μB for the 16 atoms, with O 0.00 to 0.86 in the atoms' spheres.
The relaxation and the bands in r²SCAN+rVV10 took 1609 s on 16 CPU cores (AMD EPYC).
The bands nearest the valence top, in eV from it, for the up spin:
Γ: -0.67 -0.45 -0.45 -0.41 -0.41 -0.13 -0.13 -0.09 4.67 5.51 7.63 8.08 8.20 8.39 9.03 9.03
T: -0.65 -0.45 -0.45 -0.42 -0.42 -0.12 -0.12 -0.11 4.73 5.45 7.47 8.15 8.42 8.60 8.87 9.08
H_2: -0.76 -0.75 -0.63 -0.63 -0.62 -0.11 -0.01 -0.01 6.51 6.55 8.43 8.49 8.85 8.94 9.36 9.47
H_0: -0.76 -0.75 -0.63 -0.63 -0.62 -0.11 -0.01 -0.01 6.51 6.55 8.43 8.49 8.85 8.94 9.36 9.47
L: -0.88 -0.72 -0.71 -0.63 -0.50 -0.07 -0.04 -0.04 6.12 6.46 8.18 8.26 8.84 8.88 9.38 9.72
S_0: -0.76 -0.75 -0.63 -0.63 -0.62 -0.11 -0.01 -0.01 6.52 6.54 8.45 8.47 8.87 8.92 9.38 9.45
S_2: -0.76 -0.75 -0.63 -0.63 -0.62 -0.11 -0.01 -0.01 6.52 6.54 8.45 8.47 8.87 8.92 9.38 9.45
F: -0.89 -0.72 -0.67 -0.65 -0.48 -0.07 -0.05 -0.04 6.12 6.46 8.19 8.27 8.51 9.40 9.58 9.61
0.25 of the way from Γ to T: -0.67 -0.45 -0.45 -0.41 -0.41 -0.13 -0.13 -0.09 4.68 5.50 7.60 8.13 8.19 8.41 9.04 9.04
0.5 of the way from Γ to T: -0.66 -0.45 -0.45 -0.41 -0.41 -0.12 -0.12 -0.10 4.70 5.48 7.54 8.16 8.26 8.48 9.05 9.05
0.75 of the way from Γ to T: -0.65 -0.45 -0.45 -0.42 -0.41 -0.12 -0.12 -0.11 4.72 5.46 7.49 8.15 8.37 8.56 8.94 9.07
0.25 of the way from T to H_2: -0.61 -0.55 -0.54 -0.49 -0.43 -0.13 -0.12 -0.06 4.96 5.64 7.63 8.31 8.51 8.76 8.93 9.05
0.5 of the way from T to H_2: -0.75 -0.71 -0.64 -0.58 -0.48 -0.11 -0.10 -0.01 5.50 6.09 7.98 8.63 8.71 8.82 9.00 9.27
0.75 of the way from T to H_2: -0.78 -0.73 -0.67 -0.63 -0.55 -0.10 -0.04 0.00 6.10 6.48 8.26 8.64 8.69 9.04 9.18 9.45
0.25 of the way from H_0 to L: -0.77 -0.74 -0.66 -0.62 -0.59 -0.11 -0.02 -0.01 6.44 6.57 8.41 8.45 8.92 8.95 9.29 9.44
0.5 of the way from H_0 to L: -0.80 -0.73 -0.68 -0.62 -0.55 -0.10 -0.02 -0.02 6.29 6.54 8.34 8.34 8.91 9.10 9.12 9.54
0.75 of the way from H_0 to L: -0.84 -0.72 -0.70 -0.63 -0.52 -0.08 -0.04 -0.03 6.17 6.49 8.23 8.28 8.86 8.94 9.31 9.63
0.25 of the way from L to Γ: -0.84 -0.72 -0.68 -0.62 -0.49 -0.09 -0.07 -0.01 5.86 6.34 8.15 8.42 8.66 8.98 9.10 9.45
0.5 of the way from L to Γ: -0.72 -0.68 -0.65 -0.56 -0.46 -0.13 -0.09 -0.01 5.34 6.01 8.07 8.30 8.66 8.73 8.80 9.35
0.75 of the way from L to Γ: -0.66 -0.53 -0.52 -0.47 -0.42 -0.14 -0.12 -0.05 4.87 5.66 7.78 8.13 8.33 8.51 8.95 9.14
0.25 of the way from Γ to S_0: -0.66 -0.56 -0.55 -0.48 -0.43 -0.13 -0.12 -0.04 4.94 5.71 7.84 8.14 8.38 8.54 8.93 9.15
0.5 of the way from Γ to S_0: -0.76 -0.73 -0.65 -0.56 -0.50 -0.11 -0.10 -0.01 5.55 6.15 8.26 8.32 8.71 8.85 8.86 9.23
0.75 of the way from Γ to S_0: -0.79 -0.73 -0.65 -0.60 -0.56 -0.10 -0.05 0.00 6.18 6.52 8.34 8.51 8.81 8.93 9.28 9.33
0.25 of the way from S_2 to F: -0.78 -0.74 -0.64 -0.64 -0.59 -0.11 -0.02 -0.01 6.40 6.57 8.40 8.45 8.75 9.05 9.38 9.51
0.5 of the way from S_2 to F: -0.81 -0.73 -0.66 -0.64 -0.54 -0.10 -0.03 -0.02 6.26 6.54 8.31 8.37 8.63 9.25 9.46 9.50
0.75 of the way from S_2 to F: -0.85 -0.72 -0.67 -0.64 -0.50 -0.08 -0.04 -0.04 6.16 6.49 8.22 8.30 8.54 9.41 9.51 9.54
0.25 of the way from F to Γ: -0.84 -0.72 -0.68 -0.60 -0.48 -0.10 -0.08 -0.01 5.87 6.33 8.20 8.33 8.55 9.12 9.29 9.56
0.5 of the way from F to Γ: -0.71 -0.68 -0.65 -0.55 -0.46 -0.14 -0.09 -0.01 5.35 6.00 8.04 8.32 8.67 8.71 8.90 9.30
0.75 of the way from F to Γ: -0.66 -0.53 -0.52 -0.47 -0.42 -0.14 -0.12 -0.05 4.87 5.66 7.76 8.15 8.33 8.52 8.96 9.14
The bands nearest the valence top, in eV from it, for the down spin:
Γ: -0.67 -0.43 -0.42 -0.42 -0.42 -0.13 -0.13 -0.08 2.48 2.48 4.70 5.53 7.64 8.12 8.32 8.53
T: -0.64 -0.43 -0.42 -0.42 -0.42 -0.13 -0.13 -0.11 2.48 2.48 4.76 5.46 7.49 8.27 8.46 8.61
H_2: -1.16 -0.92 -0.63 -0.63 -0.62 -0.11 -0.01 -0.01 2.44 2.44 6.53 6.58 8.50 8.55 8.86 9.23
H_0: -1.16 -0.92 -0.63 -0.63 -0.62 -0.11 -0.01 -0.01 2.44 2.44 6.53 6.58 8.50 8.55 8.86 9.23
L: -0.93 -0.88 -0.71 -0.65 -0.50 -0.07 -0.04 -0.04 2.41 2.47 6.15 6.48 8.21 8.31 8.88 9.04
S_0: -1.17 -0.92 -0.63 -0.63 -0.62 -0.11 -0.01 -0.01 2.44 2.44 6.55 6.57 8.51 8.54 8.87 9.23
S_2: -1.17 -0.92 -0.63 -0.63 -0.62 -0.11 -0.01 -0.01 2.44 2.44 6.55 6.57 8.51 8.54 8.87 9.23
F: -0.93 -0.90 -0.70 -0.65 -0.48 -0.07 -0.05 -0.05 2.41 2.47 6.15 6.49 8.22 8.37 8.53 9.45
0.25 of the way from Γ to T: -0.67 -0.43 -0.42 -0.42 -0.42 -0.13 -0.13 -0.09 2.48 2.48 4.71 5.52 7.61 8.17 8.31 8.55
0.5 of the way from Γ to T: -0.66 -0.43 -0.42 -0.42 -0.42 -0.13 -0.13 -0.10 2.48 2.48 4.73 5.50 7.55 8.28 8.29 8.59
0.75 of the way from Γ to T: -0.65 -0.43 -0.42 -0.42 -0.42 -0.13 -0.13 -0.11 2.48 2.48 4.75 5.47 7.50 8.28 8.40 8.62
0.25 of the way from T to H_2: -0.65 -0.53 -0.52 -0.49 -0.43 -0.13 -0.12 -0.06 2.47 2.48 4.98 5.66 7.65 8.43 8.55 8.77
0.5 of the way from T to H_2: -0.78 -0.72 -0.66 -0.58 -0.48 -0.11 -0.10 -0.01 2.44 2.47 5.53 6.11 8.02 8.68 8.79 8.91
0.75 of the way from T to H_2: -1.03 -0.88 -0.67 -0.63 -0.55 -0.10 -0.05 0.00 2.43 2.46 6.13 6.51 8.33 8.69 8.70 9.25
0.25 of the way from H_0 to L: -1.13 -0.92 -0.66 -0.62 -0.59 -0.11 -0.02 -0.01 2.43 2.45 6.46 6.59 8.48 8.50 8.96 9.23
0.5 of the way from H_0 to L: -1.04 -0.91 -0.68 -0.63 -0.55 -0.10 -0.03 -0.02 2.42 2.46 6.32 6.57 8.38 8.40 9.05 9.11
0.75 of the way from H_0 to L: -0.96 -0.89 -0.70 -0.64 -0.52 -0.08 -0.04 -0.04 2.41 2.47 6.20 6.51 8.26 8.33 8.95 9.05
0.25 of the way from L to Γ: -0.89 -0.82 -0.68 -0.63 -0.49 -0.09 -0.07 -0.01 2.42 2.47 5.89 6.37 8.18 8.45 8.72 9.14
0.5 of the way from L to Γ: -0.70 -0.67 -0.65 -0.57 -0.47 -0.13 -0.09 -0.02 2.44 2.47 5.37 6.03 8.08 8.35 8.74 8.81
0.75 of the way from L to Γ: -0.66 -0.51 -0.50 -0.47 -0.44 -0.13 -0.11 -0.06 2.47 2.48 4.89 5.67 7.78 8.18 8.46 8.65
0.25 of the way from Γ to S_0: -0.66 -0.54 -0.53 -0.48 -0.45 -0.13 -0.12 -0.05 2.47 2.48 4.96 5.73 7.84 8.19 8.51 8.70
0.5 of the way from Γ to S_0: -0.81 -0.75 -0.64 -0.57 -0.50 -0.10 -0.10 -0.01 2.44 2.47 5.58 6.17 8.31 8.32 8.75 8.99
0.75 of the way from Γ to S_0: -1.06 -0.90 -0.65 -0.62 -0.56 -0.10 -0.05 0.00 2.43 2.46 6.21 6.55 8.40 8.55 8.83 9.17
0.25 of the way from S_2 to F: -1.11 -0.91 -0.65 -0.64 -0.59 -0.11 -0.02 -0.01 2.43 2.45 6.43 6.59 8.46 8.54 8.75 9.33
0.5 of the way from S_2 to F: -1.02 -0.90 -0.68 -0.64 -0.54 -0.10 -0.03 -0.02 2.42 2.46 6.29 6.56 8.36 8.48 8.64 9.51
0.75 of the way from S_2 to F: -0.95 -0.90 -0.70 -0.64 -0.50 -0.08 -0.04 -0.04 2.41 2.47 6.19 6.51 8.26 8.40 8.56 9.47
0.25 of the way from F to Γ: -0.89 -0.82 -0.68 -0.63 -0.48 -0.10 -0.08 -0.01 2.42 2.47 5.90 6.36 8.27 8.34 8.60 9.24
0.5 of the way from F to Γ: -0.70 -0.67 -0.65 -0.56 -0.46 -0.14 -0.10 -0.02 2.44 2.47 5.38 6.01 8.06 8.35 8.79 8.81
0.75 of the way from F to Γ: -0.66 -0.51 -0.50 -0.47 -0.43 -0.14 -0.12 -0.06 2.47 2.48 4.90 5.67 7.77 8.20 8.45 8.66
The density of states per eV and atom, smeared by 0.1 eV, against the energy in eV from the valence top. An orbital's share counts only what lies in the atoms' spheres. Energies with no states are left out. Columns: total, O p, As s, As p, As d, Xe p, Xe d, up, down.
-8.0: 0.03 0.02 0.00 0.00 0.00 0.00 0.00 0.03 0.00
-7.8: 0.46 0.36 0.00 0.00 0.00 0.00 0.00 0.46 0.00
-7.6: 0.32 0.26 0.00 0.00 0.00 0.00 0.00 0.32 0.00
-7.4: 0.12 0.10 0.00 0.00 0.00 0.00 0.00 0.12 0.00
-7.2: 0.04 0.02 0.00 0.01 0.00 0.00 0.00 0.02 0.02
-7.0: 0.28 0.15 0.00 0.06 0.00 0.00 0.00 0.13 0.14
-6.8: 0.25 0.14 0.00 0.06 0.00 0.00 0.00 0.12 0.13
-6.6: 0.22 0.15 0.00 0.01 0.00 0.00 0.00 0.03 0.18
-6.4: 0.19 0.14 0.00 0.01 0.00 0.00 0.00 0.02 0.17
-6.2: 0.10 0.06 0.00 0.02 0.00 0.00 0.00 0.05 0.05
-6.0: 0.25 0.15 0.00 0.06 0.00 0.00 0.00 0.13 0.12
-5.8: 0.81 0.48 0.00 0.19 0.01 0.00 0.00 0.36 0.45
-5.6: 0.61 0.38 0.00 0.12 0.01 0.00 0.00 0.23 0.38
-5.4: 0.54 0.35 0.00 0.07 0.00 0.00 0.00 0.16 0.38
-5.2: 0.50 0.31 0.00 0.10 0.01 0.00 0.00 0.25 0.25
-5.0: 0.73 0.46 0.00 0.17 0.01 0.00 0.00 0.32 0.41
-4.8: 0.16 0.10 0.00 0.03 0.00 0.00 0.00 0.04 0.12
-3.4: 0.18 0.11 0.00 0.00 0.01 0.00 0.00 0.11 0.06
-3.2: 0.79 0.47 0.00 0.00 0.04 0.00 0.00 0.43 0.36
-3.0: 0.63 0.37 0.00 0.01 0.03 0.00 0.00 0.29 0.34
-2.8: 0.28 0.16 0.00 0.00 0.01 0.00 0.00 0.11 0.17
-2.6: 0.20 0.12 0.00 0.00 0.01 0.00 0.00 0.12 0.08
-2.4: 0.61 0.37 0.00 0.00 0.03 0.01 0.00 0.31 0.30
-2.2: 0.45 0.29 0.00 0.00 0.02 0.01 0.00 0.26 0.19
-2.0: 1.41 0.95 0.00 0.01 0.08 0.02 0.00 0.75 0.67
-1.8: 1.63 1.10 0.00 0.01 0.09 0.03 0.00 0.73 0.90
-1.6: 0.35 0.24 0.00 0.00 0.01 0.01 0.00 0.17 0.18
-1.4: 0.93 0.67 0.00 0.00 0.02 0.01 0.00 0.47 0.46
-1.2: 0.65 0.47 0.00 0.00 0.01 0.01 0.00 0.32 0.32
-1.0: 1.03 0.76 0.00 0.00 0.01 0.02 0.00 0.56 0.48
-0.8: 1.31 0.80 0.00 0.00 0.01 0.19 0.00 0.84 0.47
-0.6: 1.55 0.40 0.00 0.00 0.01 0.69 0.00 0.85 0.71
-0.4: 0.50 0.07 0.00 0.00 0.00 0.27 0.00 0.25 0.25
-0.2: 0.66 0.02 0.00 0.00 0.00 0.45 0.00 0.33 0.33
0.0: 1.14 0.04 0.00 0.00 0.00 0.78 0.00 0.57 0.57
0.2: 0.07 0.00 0.00 0.00 0.00 0.05 0.00 0.04 0.03
2.2: 0.02 0.02 0.00 0.00 0.00 0.00 0.00 0.00 0.02
2.4: 0.43 0.33 0.00 0.00 0.00 0.00 0.00 0.00 0.43
2.6: 0.17 0.13 0.00 0.00 0.00 0.00 0.00 0.00 0.17
4.6: 0.01 0.00 0.00 0.00 0.00 0.00 0.00 0.01 0.00
4.8: 0.01 0.00 0.00 0.00 0.00 0.00 0.00 0.01 0.01
5.0: 0.03 0.01 0.01 0.00 0.00 0.00 0.00 0.02 0.01
5.2: 0.11 0.02 0.02 0.00 0.00 0.00 0.00 0.05 0.06
5.4: 0.02 0.00 0.00 0.00 0.00 0.00 0.00 0.01 0.01
5.6: 0.03 0.01 0.01 0.00 0.00 0.00 0.00 0.02 0.01
5.8: 0.26 0.07 0.05 0.00 0.00 0.00 0.00 0.14 0.12
6.0: 0.17 0.05 0.03 0.00 0.00 0.00 0.00 0.08 0.09
6.2: 0.13 0.04 0.03 0.00 0.00 0.00 0.00 0.07 0.06
6.4: 0.33 0.11 0.07 0.00 0.00 0.00 0.00 0.16 0.17
6.6: 0.14 0.05 0.03 0.00 0.00 0.00 0.00 0.06 0.07
6.8: 0.01 0.00 0.00 0.00 0.00 0.00 0.00 0.00 0.01
7.4: 0.01 0.00 0.00 0.00 0.00 0.00 0.00 0.00 0.00
7.6: 0.02 0.00 0.00 0.00 0.00 0.00 0.00 0.01 0.01
7.8: 0.08 0.01 0.00 0.00 0.00 0.00 0.00 0.04 0.04
8.0: 0.11 0.01 0.00 0.01 0.00 0.00 0.00 0.06 0.04
8.2: 0.37 0.03 0.00 0.04 0.01 0.01 0.01 0.21 0.16
8.4: 0.53 0.05 0.00 0.06 0.01 0.01 0.01 0.27 0.25
8.6: 0.52 0.04 0.01 0.04 0.01 0.01 0.01 0.25 0.27
8.8: 0.43 0.04 0.00 0.03 0.01 0.01 0.01 0.22 0.20
9.0: 0.46 0.06 0.01 0.04 0.02 0.01 0.01 0.27 0.19
9.2: 0.61 0.08 0.01 0.07 0.03 0.01 0.01 0.31 0.30
9.4: 0.58 0.09 0.00 0.07 0.03 0.01 0.01 0.27 0.31
9.6: 0.73 0.11 0.01 0.09 0.04 0.01 0.02 0.39 0.35
9.8: 0.81 0.13 0.01 0.11 0.06 0.01 0.02 0.39 0.42
10.0: 0.76 0.12 0.01 0.11 0.05 0.01 0.02 0.37 0.38
10.2: 0.53 0.08 0.01 0.06 0.03 0.01 0.02 0.24 0.28
10.4: 0.37 0.05 0.01 0.02 0.01 0.01 0.02 0.20 0.17
10.6: 0.46 0.05 0.01 0.03 0.01 0.01 0.03 0.22 0.24
10.8: 0.66 0.05 0.00 0.04 0.02 0.01 0.06 0.33 0.33
11.0: 0.74 0.06 0.00 0.03 0.02 0.01 0.07 0.37 0.38
11.2: 0.57 0.05 0.00 0.02 0.01 0.01 0.04 0.28 0.29

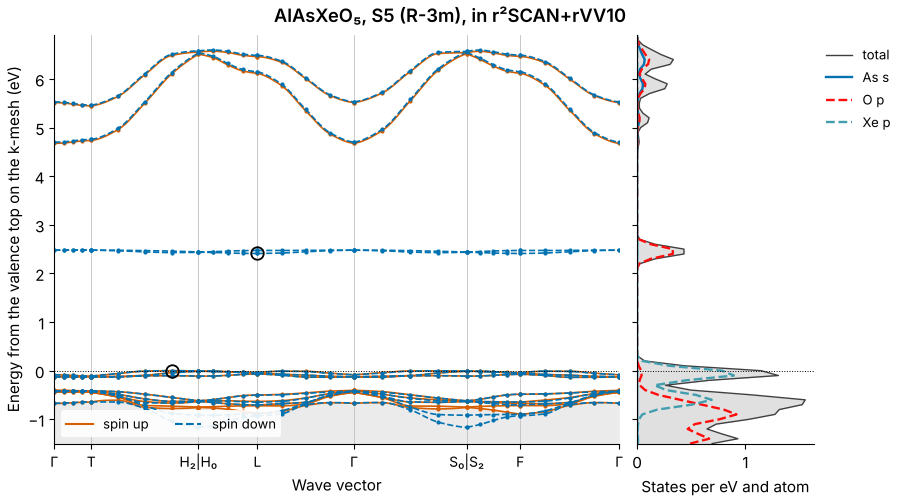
Bands and density of states of S5, in its cell of 16 atoms. The gap is 2.41 eV and indirect. The valence top lies between T and H₂ with most weight on Xe p, and the conduction bottom at L with most on O p. Dots are calculated levels and lines join them in order of energy; only 16 bands round the valence top were kept for each spin, and any others lie in the grey areas. Rings mark the band edges.

S6, an ordered state, has 64 atoms in the cell that was calculated.
Its relaxation, from the learned potential's structure, with the volume in Å³/atom, the pressure in GPa, the largest force in eV/Å and the energy in meV/atom above the last step's:
20.930 +0.78 0.326 +1.02
20.695 +1.00 0.336 +1.11
20.876 +0.17 0.068 +0.04
20.992 -0.07 0.017 0.00
Relaxed:
P1; a 5.537, b 9.590, c 25.501, α 93.6, β 96.2, γ 90.0
Al 0.628 0.375 0.259
Al 0.870 0.123 0.741
Al 0.437 0.312 0.874
Al 0.062 0.186 0.125
Al 0.128 0.875 0.259
Al 0.370 0.623 0.741
Al 0.937 0.812 0.874
Al 0.562 0.686 0.125
As 0.129 0.208 0.260
As 0.370 0.290 0.740
As 0.937 0.145 0.875
As 0.561 0.352 0.124
As 0.629 0.708 0.260
As 0.870 0.790 0.740
As 0.437 0.645 0.875
As 0.061 0.852 0.124
Xe 0.749 0.747 0.500
Xe 0.807 0.434 0.615
Xe 0.691 0.061 0.384
Xe 0.249 0.251 0.499
Xe 0.307 0.936 0.615
Xe 0.191 0.564 0.384
Xe 0.999 0.499 0.000
Xe 0.499 0.999 0.000
O 0.096 0.197 0.194
O 0.891 0.464 0.783
O 0.403 0.300 0.806
O 0.114 0.204 0.717
O 0.603 0.204 0.717
O 0.358 0.449 0.717
O 0.384 0.293 0.283
O 0.896 0.293 0.283
O 0.140 0.049 0.283
O 0.607 0.034 0.216
O 0.904 0.134 0.809
O 0.083 0.526 0.168
O 0.594 0.363 0.190
O 0.305 0.267 0.101
O 0.794 0.267 0.101
O 0.550 0.511 0.101
O 0.193 0.231 0.898
O 0.704 0.231 0.898
O 0.948 0.986 0.898
O 0.415 0.971 0.831
O 0.596 0.697 0.194
O 0.391 0.964 0.783
O 0.902 0.800 0.806
O 0.614 0.704 0.717
O 0.103 0.704 0.717
O 0.858 0.949 0.717
O 0.885 0.793 0.283
O 0.396 0.793 0.283
O 0.640 0.549 0.283
O 0.107 0.534 0.216
O 0.404 0.635 0.809
O 0.583 0.026 0.168
O 0.094 0.863 0.190
O 0.805 0.767 0.101
O 0.294 0.767 0.101
O 0.050 0.011 0.101
O 0.693 0.731 0.898
O 0.204 0.731 0.898
O 0.448 0.486 0.898
O 0.915 0.471 0.831
Al has 4 O at 1.73–1.74 Å; As has 4 O at 1.67 Å; O–O contacts of 1.21 Å.
By those neighbours, no two Al share an anion; no two As share an anion; no two Xe share an anion. All the bonds between cations and anions together form isolated groups and sheets.

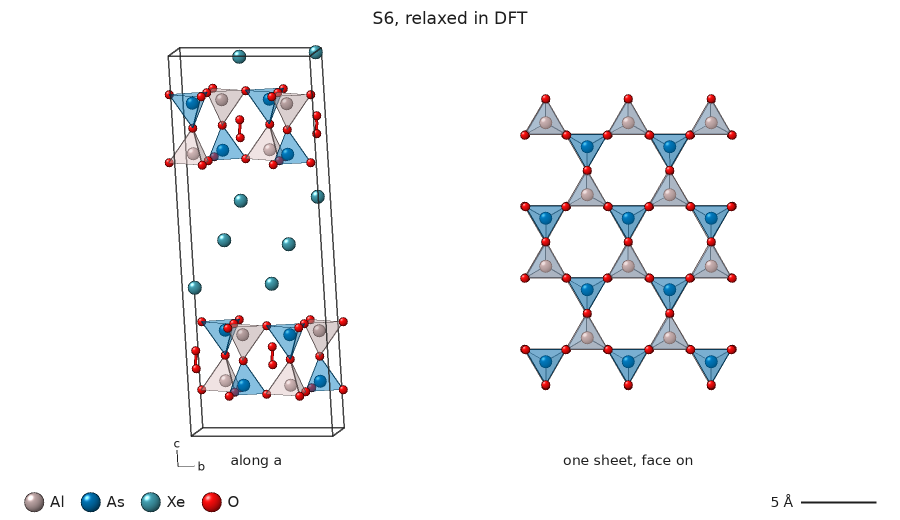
S6, relaxed in DFT, seen along a (left) and as one sheet, face on (right), with its conventional cell outlined. Polyhedra are drawn round Al and As.

Volume 20.99 Å³/atom. Energy +1.1 meV/atom above DFT's lowest, where the learned potential had +0.7 above its own lowest of these.
On the final k-mesh, 4×3×1, the largest force is 0.016 eV/Å.
The gap is 2.38 eV, and the smallest direct one 2.40 eV.
The valence top lies at k = (0.250, 0.000, 0.000) in the calculated cell's axes in the up spin, and is 98% Xe p, 2-fold degenerate or nearly so. Its inverse masses along x, y and z, as a mean over those bands, are 0.08, 0.00 and 0.00 per electron mass.
The conduction bottom lies at k = (0.000, 0.000, 0.000) in the calculated cell's axes in the down spin, and is 98% O p, 2-fold degenerate or nearly so. Its inverse masses along x, y and z, as a mean over those bands, are 0.07, 0.10 and 0.00 per electron mass.
The net moment's size is 8.00 μB for the 64 atoms, with O 0.00 to 0.86 in the atoms' spheres.
The relaxation and the bands in r²SCAN+rVV10 took 18115 s on 16 CPU cores (Intel(R) Xeon(R) Processor).
The density of states per eV and atom, smeared by 0.1 eV, against the energy in eV from the valence top. An orbital's share counts only what lies in the atoms' spheres. Energies with no states are left out. Columns: total, O p, As s, As p, As d, Xe p, up, down.
-8.0: 0.05 0.04 0.00 0.00 0.00 0.00 0.05 0.00
-7.8: 0.49 0.39 0.00 0.00 0.00 0.00 0.49 0.00
-7.6: 0.31 0.25 0.00 0.00 0.00 0.00 0.31 0.00
-7.4: 0.09 0.08 0.00 0.00 0.00 0.00 0.09 0.00
-7.2: 0.05 0.03 0.00 0.01 0.00 0.00 0.03 0.03
-7.0: 0.29 0.16 0.00 0.07 0.00 0.00 0.14 0.15
-6.8: 0.25 0.14 0.00 0.05 0.00 0.00 0.12 0.12
-6.6: 0.23 0.17 0.00 0.01 0.00 0.00 0.02 0.21
-6.4: 0.15 0.11 0.00 0.01 0.00 0.00 0.02 0.13
-6.2: 0.12 0.07 0.00 0.03 0.00 0.00 0.06 0.06
-6.0: 0.31 0.18 0.00 0.07 0.01 0.00 0.15 0.16
-5.8: 0.79 0.47 0.00 0.18 0.01 0.00 0.34 0.45
-5.6: 0.60 0.37 0.00 0.11 0.01 0.00 0.23 0.37
-5.4: 0.53 0.35 0.00 0.07 0.00 0.00 0.16 0.38
-5.2: 0.52 0.32 0.00 0.11 0.01 0.00 0.27 0.24
-5.0: 0.71 0.45 0.00 0.16 0.01 0.00 0.30 0.41
-4.8: 0.12 0.07 0.00 0.03 0.00 0.00 0.02 0.09
-3.4: 0.24 0.14 0.00 0.00 0.01 0.00 0.15 0.09
-3.2: 0.79 0.47 0.00 0.01 0.04 0.00 0.42 0.37
-3.0: 0.62 0.37 0.00 0.01 0.03 0.00 0.29 0.33
-2.8: 0.23 0.13 0.00 0.00 0.01 0.00 0.09 0.14
-2.6: 0.24 0.14 0.00 0.00 0.01 0.00 0.14 0.10
-2.4: 0.57 0.36 0.00 0.00 0.03 0.01 0.29 0.28
-2.2: 0.51 0.33 0.00 0.00 0.03 0.01 0.29 0.22
-2.0: 1.54 1.04 0.00 0.01 0.08 0.02 0.80 0.74
-1.8: 1.44 0.98 0.00 0.01 0.08 0.02 0.64 0.80
-1.6: 0.41 0.29 0.00 0.00 0.01 0.00 0.20 0.21
-1.4: 0.93 0.67 0.00 0.00 0.02 0.01 0.46 0.46
-1.2: 0.66 0.48 0.00 0.00 0.01 0.00 0.34 0.31
-1.0: 1.12 0.79 0.00 0.00 0.01 0.05 0.59 0.53
-0.8: 1.50 0.79 0.00 0.00 0.01 0.31 0.96 0.54
-0.6: 0.74 0.27 0.00 0.00 0.00 0.26 0.42 0.32
-0.4: 1.18 0.10 0.00 0.00 0.00 0.72 0.58 0.59
-0.2: 0.99 0.05 0.00 0.00 0.00 0.66 0.50 0.49
0.0: 0.62 0.01 0.00 0.00 0.00 0.44 0.31 0.31
0.2: 0.04 0.00 0.00 0.00 0.00 0.03 0.02 0.02
2.2: 0.04 0.03 0.00 0.00 0.00 0.00 0.00 0.04
2.4: 0.47 0.36 0.00 0.00 0.00 0.00 0.00 0.47
2.6: 0.11 0.09 0.00 0.00 0.00 0.00 0.00 0.11
4.6: 0.01 0.00 0.00 0.00 0.00 0.00 0.01 0.01
4.8: 0.02 0.00 0.00 0.00 0.00 0.00 0.01 0.01
5.0: 0.04 0.01 0.01 0.00 0.00 0.00 0.02 0.02
5.2: 0.05 0.01 0.01 0.00 0.00 0.00 0.03 0.03
5.4: 0.10 0.02 0.02 0.00 0.00 0.00 0.05 0.05
5.6: 0.08 0.02 0.02 0.00 0.00 0.00 0.04 0.04
5.8: 0.10 0.03 0.02 0.00 0.00 0.00 0.05 0.05
6.0: 0.25 0.07 0.05 0.00 0.00 0.00 0.13 0.12
6.2: 0.20 0.06 0.04 0.00 0.00 0.00 0.09 0.11
6.4: 0.26 0.09 0.06 0.00 0.00 0.00 0.14 0.13
6.6: 0.12 0.04 0.03 0.00 0.00 0.00 0.05 0.07
7.2: 0.01 0.00 0.00 0.00 0.00 0.00 0.01 0.01
7.4: 0.01 0.00 0.00 0.00 0.00 0.00 0.01 0.01
7.6: 0.03 0.00 0.00 0.00 0.00 0.00 0.01 0.01
7.8: 0.05 0.00 0.00 0.00 0.00 0.00 0.03 0.02
8.0: 0.15 0.01 0.00 0.01 0.00 0.00 0.09 0.06
8.2: 0.42 0.04 0.01 0.04 0.01 0.01 0.22 0.19
8.4: 0.46 0.04 0.00 0.05 0.01 0.01 0.24 0.23
8.6: 0.50 0.04 0.01 0.04 0.01 0.01 0.25 0.25
8.8: 0.49 0.05 0.01 0.04 0.01 0.01 0.26 0.23
9.0: 0.55 0.07 0.00 0.05 0.02 0.01 0.32 0.23
9.2: 0.58 0.08 0.01 0.06 0.03 0.01 0.28 0.30
9.4: 0.73 0.11 0.01 0.09 0.04 0.01 0.38 0.36
9.6: 0.68 0.11 0.01 0.09 0.04 0.01 0.32 0.36
9.8: 0.64 0.10 0.01 0.09 0.04 0.01 0.33 0.31
10.0: 0.70 0.11 0.01 0.09 0.04 0.01 0.34 0.36
10.2: 0.57 0.07 0.01 0.06 0.03 0.01 0.27 0.31
10.4: 0.50 0.05 0.01 0.04 0.02 0.01 0.25 0.25
10.6: 0.52 0.04 0.00 0.04 0.02 0.01 0.26 0.26

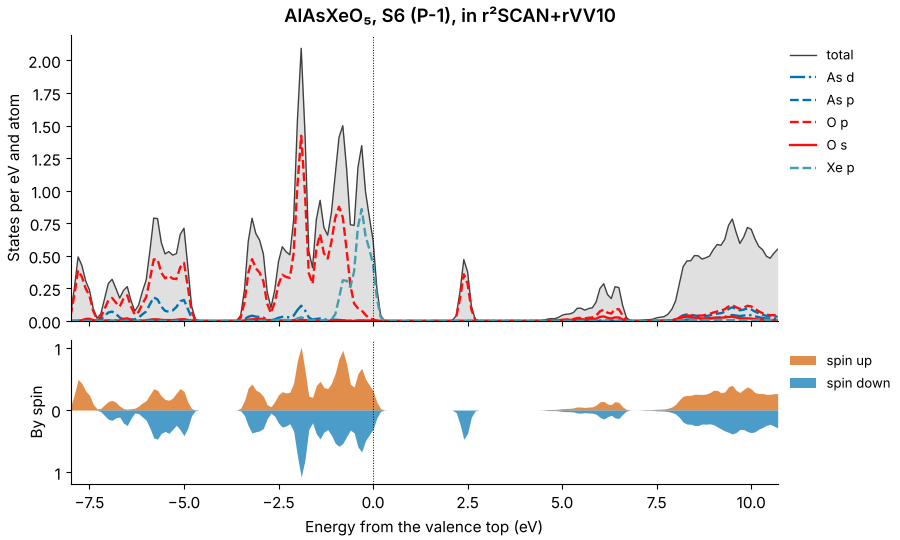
Density of states of S6, smeared by 0.1 eV. The gap on the k-mesh is 2.38 eV. The valence top has most weight on Xe p, and the conduction bottom on O p. No bands along a path were calculated for this cell of 64 atoms.

S7, an ordered state, has 64 atoms in the cell that was calculated.
Its relaxation, from the learned potential's structure, with the volume in Å³/atom, the pressure in GPa, the largest force in eV/Å and the energy in meV/atom above the last step's:
20.935 +0.79 0.325 +1.08
20.701 +0.99 0.330 +1.16
20.902 +0.12 0.072 +0.08
20.895 -0.03 0.015 +0.01
20.826 -0.07 0.026 0.00
Relaxed:
P-1; a 5.538, b 9.592, c 25.294, α 93.7, β 96.3, γ 90.0
Al 2i 0.871 0.789 0.741
Al 2i 0.629 0.711 0.259
Al 2i 0.062 0.855 0.125
Al 2i 0.438 0.645 0.875
As 2i 0.370 0.622 0.740
As 2i 0.130 0.878 0.260
As 2i 0.561 0.688 0.124
As 2i 0.938 0.812 0.876
Xe 2i 0.250 0.249 0.500
Xe 2i 0.692 0.066 0.385
Xe 2i 0.808 0.436 0.615
Xe 1d 0.500 0.000 0.000
Xe 1c 0.000 0.500 0.000
O 2i 0.403 0.633 0.806
O 2i 0.608 0.037 0.216
O 2i 0.097 0.867 0.194
O 2i 0.386 0.800 0.284
O 2i 0.897 0.800 0.283
O 2i 0.141 0.044 0.284
O 2i 0.114 0.700 0.716
O 2i 0.603 0.700 0.717
O 2i 0.359 0.456 0.716
O 2i 0.892 0.463 0.784
O 2i 0.594 0.699 0.190
O 2i 0.416 0.971 0.832
O 2i 0.905 0.801 0.810
O 2i 0.194 0.735 0.899
O 2i 0.705 0.734 0.899
O 2i 0.950 0.979 0.899
O 2i 0.306 0.766 0.101
O 2i 0.794 0.766 0.101
O 2i 0.550 0.521 0.101
O 2i 0.083 0.529 0.168
Al has 4 O at 1.73–1.74 Å; As has 4 O at 1.67 Å; O–O contacts of 1.21 Å.
By those neighbours, no two Al share an anion; no two As share an anion; no two Xe share an anion. All the bonds between cations and anions together form isolated groups and sheets.

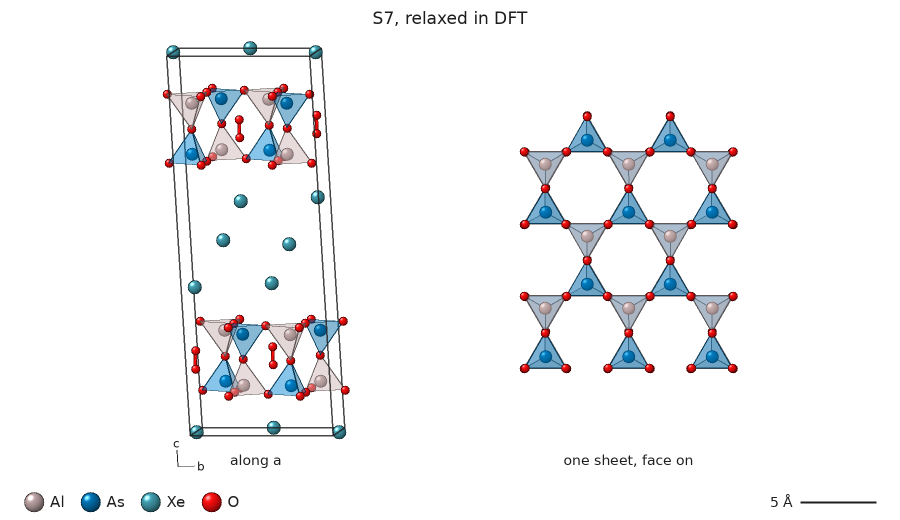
S7, relaxed in DFT, seen along a (left) and as one sheet, face on (right), with its conventional cell outlined. Polyhedra are drawn round Al and As.

Volume 20.83 Å³/atom. Energy +1.1 meV/atom above DFT's lowest, where the learned potential had +0.7 above its own lowest of these.
On the final k-mesh, 4×3×1, the largest force is 0.024 eV/Å.
The gap is 2.37 eV, and the smallest direct one 2.39 eV.
The valence top lies at k = (0.250, 0.000, 0.000) in the calculated cell's axes in the up spin, and is 98% Xe p, 2-fold degenerate or nearly so. Its inverse masses along x, y and z, as a mean over those bands, are 0.11, 0.01 and 0.00 per electron mass.
The conduction bottom lies at k = (0.000, 0.000, 0.000) in the calculated cell's axes in the down spin, and is 98% O p, 2-fold degenerate or nearly so. Its inverse masses along x, y and z, as a mean over those bands, are 0.08, 0.10 and 0.00 per electron mass.
The net moment's size is 8.00 μB for the 64 atoms, with O 0.00 to 0.86 in the atoms' spheres.
The relaxation and the bands in r²SCAN+rVV10 took 19938 s on 16 CPU cores (AMD EPYC).
The density of states per eV and atom, smeared by 0.1 eV, against the energy in eV from the valence top. An orbital's share counts only what lies in the atoms' spheres. Energies with no states are left out. Columns: total, O p, As s, As p, As d, Xe p, up, down.
-8.0: 0.06 0.05 0.00 0.00 0.00 0.00 0.06 0.00
-7.8: 0.50 0.40 0.00 0.00 0.00 0.00 0.50 0.00
-7.6: 0.30 0.24 0.00 0.00 0.00 0.00 0.30 0.00
-7.4: 0.08 0.06 0.00 0.00 0.00 0.00 0.08 0.00
-7.2: 0.07 0.04 0.00 0.02 0.00 0.00 0.03 0.03
-7.0: 0.30 0.17 0.00 0.07 0.01 0.00 0.14 0.16
-6.8: 0.23 0.13 0.00 0.05 0.00 0.00 0.12 0.12
-6.6: 0.24 0.18 0.00 0.01 0.00 0.00 0.02 0.22
-6.4: 0.14 0.10 0.00 0.01 0.00 0.00 0.02 0.12
-6.2: 0.14 0.08 0.00 0.03 0.00 0.00 0.07 0.07
-6.0: 0.33 0.19 0.00 0.08 0.01 0.00 0.16 0.17
-5.8: 0.81 0.49 0.00 0.18 0.01 0.00 0.35 0.46
-5.6: 0.58 0.36 0.00 0.10 0.01 0.00 0.22 0.36
-5.4: 0.53 0.35 0.00 0.07 0.00 0.00 0.16 0.37
-5.2: 0.54 0.34 0.00 0.12 0.01 0.00 0.29 0.25
-5.0: 0.68 0.43 0.00 0.15 0.01 0.00 0.27 0.41
-4.8: 0.08 0.05 0.00 0.02 0.00 0.00 0.02 0.07
-3.6: 0.01 0.00 0.00 0.00 0.00 0.00 0.00 0.00
-3.4: 0.29 0.17 0.00 0.00 0.02 0.00 0.18 0.11
-3.2: 0.78 0.47 0.00 0.01 0.04 0.00 0.41 0.37
-3.0: 0.62 0.37 0.00 0.01 0.03 0.00 0.28 0.34
-2.8: 0.19 0.11 0.00 0.00 0.01 0.00 0.07 0.12
-2.6: 0.28 0.17 0.00 0.00 0.02 0.01 0.16 0.12
-2.4: 0.57 0.35 0.00 0.00 0.03 0.01 0.29 0.28
-2.2: 0.52 0.34 0.00 0.00 0.03 0.01 0.30 0.22
-2.0: 1.71 1.16 0.00 0.01 0.09 0.02 0.88 0.83
-1.8: 1.23 0.84 0.00 0.01 0.07 0.02 0.54 0.70
-1.6: 0.45 0.31 0.00 0.00 0.01 0.01 0.23 0.22
-1.4: 0.91 0.65 0.00 0.00 0.02 0.01 0.45 0.45
-1.2: 0.68 0.50 0.00 0.00 0.01 0.01 0.36 0.33
-1.0: 1.19 0.81 0.00 0.00 0.01 0.08 0.63 0.56
-0.8: 1.49 0.77 0.00 0.00 0.01 0.33 0.96 0.53
-0.6: 0.67 0.24 0.00 0.00 0.00 0.24 0.37 0.30
-0.4: 1.19 0.09 0.00 0.00 0.00 0.73 0.59 0.60
-0.2: 0.94 0.05 0.00 0.00 0.00 0.62 0.47 0.46
0.0: 0.62 0.01 0.00 0.00 0.00 0.43 0.31 0.31
0.2: 0.04 0.00 0.00 0.00 0.00 0.03 0.02 0.02
2.2: 0.06 0.04 0.00 0.00 0.00 0.00 0.00 0.06
2.4: 0.48 0.37 0.00 0.00 0.00 0.00 0.00 0.48
2.6: 0.09 0.07 0.00 0.00 0.00 0.00 0.00 0.09
4.6: 0.02 0.00 0.00 0.00 0.00 0.00 0.01 0.01
4.8: 0.02 0.00 0.00 0.00 0.00 0.00 0.01 0.01
5.0: 0.05 0.01 0.01 0.00 0.00 0.00 0.02 0.02
5.2: 0.05 0.01 0.01 0.00 0.00 0.00 0.03 0.03
5.4: 0.10 0.02 0.02 0.00 0.00 0.00 0.05 0.05
5.6: 0.08 0.02 0.02 0.00 0.00 0.00 0.04 0.04
5.8: 0.10 0.03 0.02 0.00 0.00 0.00 0.05 0.05
6.0: 0.27 0.08 0.05 0.00 0.00 0.00 0.14 0.13
6.2: 0.19 0.06 0.04 0.00 0.00 0.00 0.09 0.10
6.4: 0.28 0.10 0.06 0.00 0.00 0.00 0.14 0.13
6.6: 0.10 0.03 0.02 0.00 0.00 0.00 0.04 0.06
7.2: 0.01 0.00 0.00 0.00 0.00 0.00 0.01 0.01
7.4: 0.01 0.00 0.00 0.00 0.00 0.00 0.01 0.01
7.6: 0.03 0.00 0.00 0.00 0.00 0.00 0.01 0.01
7.8: 0.05 0.00 0.00 0.00 0.00 0.00 0.03 0.02
8.0: 0.18 0.01 0.00 0.02 0.00 0.00 0.10 0.07
8.2: 0.43 0.04 0.01 0.05 0.01 0.01 0.23 0.20
8.4: 0.47 0.04 0.00 0.05 0.01 0.01 0.24 0.23
8.6: 0.54 0.04 0.01 0.04 0.01 0.01 0.27 0.27
8.8: 0.46 0.05 0.01 0.03 0.01 0.01 0.25 0.22
9.0: 0.50 0.06 0.01 0.05 0.02 0.01 0.30 0.21
9.2: 0.58 0.08 0.01 0.06 0.03 0.01 0.27 0.31
9.4: 0.68 0.10 0.01 0.09 0.04 0.01 0.34 0.33
9.6: 0.70 0.11 0.01 0.09 0.04 0.01 0.34 0.36
9.8: 0.75 0.12 0.01 0.10 0.05 0.01 0.38 0.37
10.0: 0.70 0.11 0.01 0.09 0.05 0.01 0.34 0.36
10.2: 0.51 0.07 0.01 0.05 0.03 0.01 0.23 0.28
10.4: 0.53 0.05 0.01 0.04 0.02 0.01 0.28 0.25
10.6: 0.52 0.04 0.00 0.03 0.02 0.01 0.27 0.25

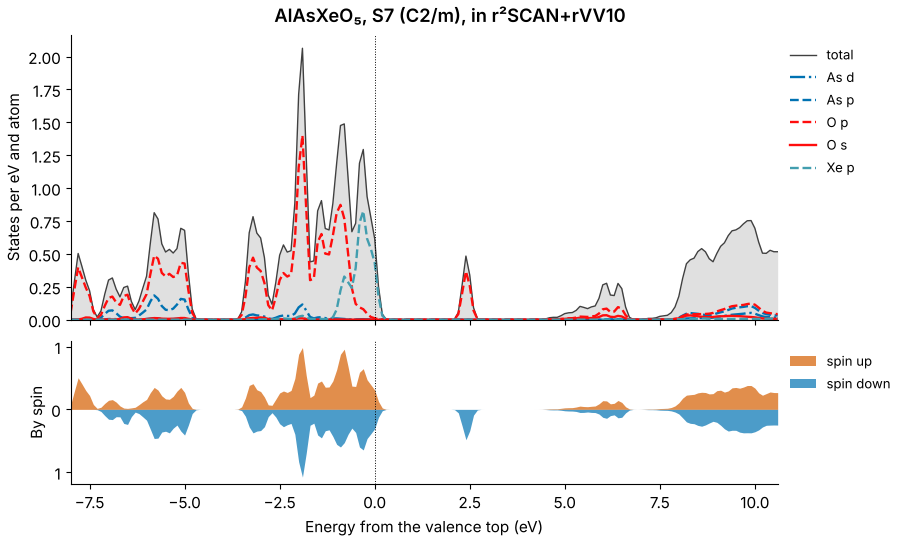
Density of states of S7, smeared by 0.1 eV. The gap on the k-mesh is 2.37 eV. The valence top has most weight on Xe p, and the conduction bottom on O p. No bands along a path were calculated for this cell of 64 atoms.

S8, an ordered state, has 64 atoms in the cell that was calculated.
Its relaxation, from the learned potential's structure, with the volume in Å³/atom, the pressure in GPa, the largest force in eV/Å and the energy in meV/atom above the last step's:
20.306 +0.84 0.326 +1.02
20.072 +1.08 0.335 +1.11
20.210 +0.14 0.065 +0.09
20.165 -0.01 0.017 +0.02
20.062 -0.06 0.034 0.00
Relaxed:
P1; a 5.538, b 9.608, c 24.309, α 92.3, β 96.5, γ 90.0
Al 0.517 0.409 0.036
Al 0.251 0.688 0.498
Al 0.821 0.869 0.638
Al 0.948 0.228 0.896
Al 0.017 0.909 0.036
Al 0.751 0.188 0.498
Al 0.321 0.369 0.638
Al 0.447 0.728 0.896
As 0.018 0.243 0.037
As 0.751 0.854 0.497
As 0.321 0.702 0.639
As 0.447 0.395 0.895
As 0.518 0.743 0.037
As 0.251 0.354 0.497
As 0.821 0.202 0.639
As 0.947 0.895 0.895
Xe 0.125 0.364 0.247
Xe 0.669 0.110 0.334
Xe 0.604 0.674 0.203
Xe 0.166 0.801 0.328
Xe 0.582 0.093 0.163
Xe 0.688 0.515 0.372
Xe 0.384 0.049 0.767
Xe 0.884 0.548 0.767
O 0.983 0.236 0.967
O 0.274 0.026 0.543
O 0.785 0.860 0.566
O 0.494 0.771 0.473
O 0.984 0.771 0.473
O 0.739 0.015 0.473
O 0.274 0.327 0.061
O 0.786 0.327 0.061
O 0.029 0.082 0.060
O 0.495 0.071 0.991
O 0.287 0.695 0.570
O 0.970 0.566 0.940
O 0.481 0.401 0.964
O 0.190 0.311 0.871
O 0.680 0.311 0.871
O 0.435 0.555 0.871
O 0.578 0.786 0.663
O 0.089 0.786 0.663
O 0.333 0.541 0.663
O 0.798 0.531 0.593
O 0.483 0.737 0.967
O 0.774 0.526 0.543
O 0.285 0.361 0.566
O 0.995 0.270 0.472
O 0.483 0.270 0.473
O 0.239 0.515 0.473
O 0.775 0.826 0.061
O 0.285 0.826 0.061
O 0.529 0.582 0.060
O 0.995 0.571 0.990
O 0.787 0.196 0.570
O 0.470 0.066 0.941
O 0.982 0.902 0.964
O 0.691 0.811 0.871
O 0.179 0.811 0.871
O 0.935 0.055 0.871
O 0.078 0.286 0.663
O 0.589 0.286 0.663
O 0.833 0.042 0.663
O 0.299 0.031 0.593
Al has 4 O at 1.73–1.74 Å; As has 4 O at 1.67 Å; O–O contacts of 1.21 Å.
By those neighbours, no two Al share an anion; no two As share an anion; no two Xe share an anion. All the bonds between cations and anions together form isolated groups and sheets.

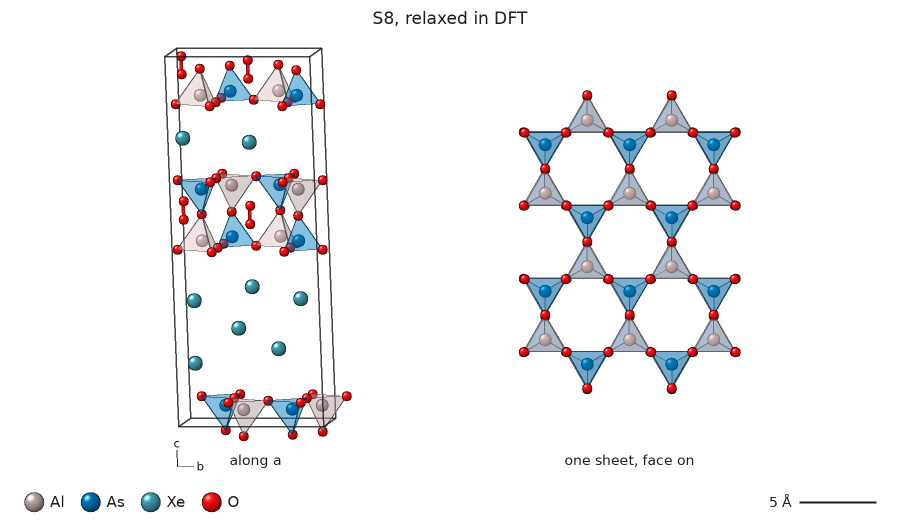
S8, relaxed in DFT, seen along a (left) and as one sheet, face on (right), with its conventional cell outlined. Polyhedra are drawn round Al and As.

Volume 20.06 Å³/atom. Energy +1.2 meV/atom above DFT's lowest, where the learned potential had +0.8 above its own lowest of these.
On the final k-mesh, 4×3×1, the largest force is 0.033 eV/Å.
The gap is 2.05 eV, and direct to within 0.005 eV.
The valence top lies at k = (0.500, 0.333, 0.000) in the calculated cell's axes in the up spin, and is 99% Xe p. Its inverse masses along x, y and z are 0.24, 0.86 and 0.01 per electron mass.
The conduction bottom lies at k = (0.000, 0.000, 0.000) in the calculated cell's axes in the down spin, and is 98% O p. Its inverse masses along x, y and z are 0.08, 0.12 and 0.00 per electron mass.
The net moment's size is 8.00 μB for the 64 atoms, with O 0.00 to 0.86 in the atoms' spheres.
The relaxation and the bands in r²SCAN+rVV10 took 19673 s on 16 CPU cores (Intel(R) Xeon(R) Processor).
The density of states per eV and atom, smeared by 0.1 eV, against the energy in eV from the valence top. An orbital's share counts only what lies in the atoms' spheres. Energies with no states are left out. Columns: total, O p, As s, As p, As d, Xe p, up, down.
-8.0: 0.37 0.30 0.00 0.00 0.00 0.00 0.37 0.00
-7.8: 0.19 0.16 0.00 0.00 0.00 0.00 0.19 0.00
-7.6: 0.02 0.01 0.00 0.00 0.00 0.00 0.01 0.01
-7.4: 0.23 0.12 0.00 0.05 0.00 0.00 0.11 0.12
-7.2: 0.31 0.17 0.00 0.07 0.01 0.00 0.15 0.15
-7.0: 0.18 0.12 0.00 0.02 0.00 0.00 0.04 0.14
-6.8: 0.24 0.18 0.00 0.01 0.00 0.00 0.02 0.22
-6.6: 0.08 0.05 0.00 0.02 0.00 0.00 0.04 0.04
-6.4: 0.26 0.15 0.00 0.06 0.01 0.00 0.13 0.13
-6.2: 0.65 0.39 0.00 0.15 0.01 0.00 0.30 0.36
-6.0: 0.72 0.44 0.00 0.15 0.01 0.00 0.29 0.43
-5.8: 0.52 0.34 0.00 0.07 0.00 0.00 0.16 0.36
-5.6: 0.51 0.32 0.00 0.09 0.01 0.00 0.23 0.28
-5.4: 0.73 0.45 0.00 0.17 0.01 0.00 0.35 0.38
-5.2: 0.25 0.16 0.00 0.06 0.00 0.00 0.07 0.19
-3.8: 0.09 0.06 0.00 0.00 0.01 0.00 0.06 0.03
-3.6: 0.73 0.44 0.00 0.00 0.04 0.00 0.41 0.32
-3.4: 0.64 0.39 0.00 0.01 0.03 0.00 0.30 0.34
-3.2: 0.40 0.24 0.00 0.00 0.02 0.00 0.16 0.24
-3.0: 0.13 0.08 0.00 0.00 0.01 0.00 0.08 0.06
-2.8: 0.51 0.31 0.00 0.00 0.03 0.01 0.27 0.24
-2.6: 0.52 0.33 0.00 0.00 0.03 0.01 0.28 0.24
-2.4: 1.10 0.73 0.00 0.01 0.06 0.02 0.59 0.50
-2.2: 1.90 1.29 0.00 0.01 0.11 0.03 0.89 1.01
-2.0: 0.39 0.27 0.00 0.00 0.02 0.01 0.17 0.22
-1.8: 0.90 0.64 0.00 0.00 0.02 0.01 0.45 0.45
-1.6: 0.79 0.49 0.00 0.00 0.01 0.08 0.40 0.39
-1.4: 1.20 0.68 0.00 0.00 0.01 0.18 0.61 0.59
-1.2: 1.40 0.85 0.00 0.00 0.01 0.19 0.87 0.54
-1.0: 0.89 0.45 0.00 0.00 0.00 0.21 0.56 0.33
-0.8: 0.59 0.10 0.00 0.00 0.00 0.32 0.29 0.30
-0.6: 1.11 0.07 0.00 0.00 0.00 0.71 0.56 0.55
-0.4: 0.64 0.02 0.00 0.00 0.00 0.44 0.32 0.32
-0.2: 0.34 0.00 0.00 0.00 0.00 0.24 0.17 0.17
0.0: 0.10 0.00 0.00 0.00 0.00 0.07 0.05 0.05
0.2: 0.01 0.00 0.00 0.00 0.00 0.00 0.00 0.00
1.8: 0.01 0.01 0.00 0.00 0.00 0.00 0.00 0.01
2.0: 0.32 0.25 0.00 0.00 0.00 0.00 0.00 0.32
2.2: 0.28 0.21 0.00 0.00 0.00 0.00 0.00 0.28
2.4: 0.01 0.00 0.00 0.00 0.00 0.00 0.00 0.01
4.2: 0.01 0.00 0.00 0.00 0.00 0.00 0.01 0.00
4.4: 0.02 0.00 0.00 0.00 0.00 0.00 0.01 0.01
4.6: 0.04 0.01 0.01 0.00 0.00 0.00 0.02 0.02
4.8: 0.05 0.01 0.01 0.00 0.00 0.00 0.03 0.03
5.0: 0.08 0.02 0.02 0.00 0.00 0.00 0.04 0.04
5.2: 0.09 0.02 0.02 0.00 0.00 0.00 0.04 0.04
5.4: 0.10 0.03 0.02 0.00 0.00 0.00 0.05 0.05
5.6: 0.21 0.06 0.04 0.00 0.00 0.00 0.11 0.09
5.8: 0.24 0.07 0.05 0.00 0.00 0.00 0.12 0.13
6.0: 0.22 0.08 0.05 0.00 0.00 0.00 0.12 0.10
6.2: 0.18 0.06 0.04 0.00 0.00 0.00 0.08 0.10
6.4: 0.01 0.00 0.00 0.00 0.00 0.00 0.00 0.01
7.0: 0.01 0.00 0.00 0.00 0.00 0.00 0.00 0.00
7.2: 0.01 0.00 0.00 0.00 0.00 0.00 0.01 0.01
7.4: 0.03 0.00 0.00 0.00 0.00 0.00 0.02 0.01
7.6: 0.12 0.01 0.00 0.01 0.00 0.00 0.07 0.05
7.8: 0.35 0.03 0.01 0.04 0.01 0.00 0.19 0.15
8.0: 0.44 0.04 0.01 0.05 0.01 0.01 0.22 0.22
8.2: 0.42 0.04 0.01 0.04 0.01 0.01 0.22 0.20
8.4: 0.49 0.05 0.01 0.04 0.01 0.01 0.26 0.23
8.6: 0.53 0.06 0.01 0.05 0.02 0.01 0.29 0.23
8.8: 0.61 0.07 0.01 0.06 0.03 0.01 0.30 0.30
9.0: 0.66 0.09 0.01 0.08 0.03 0.01 0.33 0.33
9.2: 0.77 0.12 0.01 0.10 0.05 0.01 0.38 0.38
9.4: 0.71 0.11 0.01 0.10 0.05 0.01 0.35 0.36
9.6: 0.72 0.11 0.01 0.09 0.04 0.01 0.36 0.36
9.8: 0.59 0.08 0.01 0.06 0.03 0.01 0.27 0.32
10.0: 0.45 0.05 0.01 0.04 0.02 0.01 0.22 0.23
10.2: 0.48 0.04 0.00 0.04 0.02 0.01 0.25 0.23
10.4: 0.47 0.05 0.00 0.03 0.02 0.01 0.23 0.24

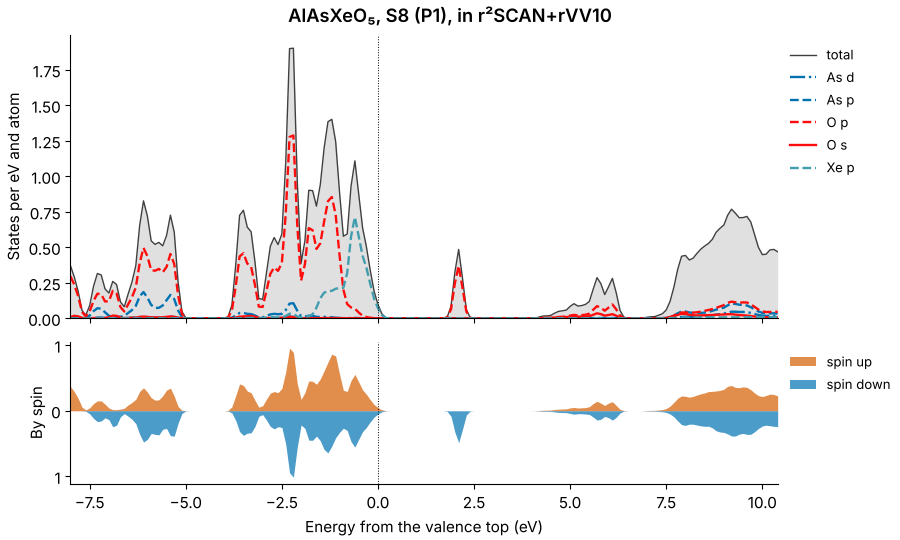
Density of states of S8, smeared by 0.1 eV. The gap on the k-mesh is 2.05 eV. The valence top has most weight on Xe p, and the conduction bottom on O p. No bands along a path were calculated for this cell of 64 atoms.

S9, an ordered state of polymorph S16, has 64 atoms in the cell that was calculated.
Its relaxation, from the learned potential's structure, with the volume in Å³/atom, the pressure in GPa, the largest force in eV/Å and the energy in meV/atom above the last step's:
20.937 +0.78 0.325 +1.04
20.702 +1.00 0.330 +1.12
20.867 +0.14 0.071 +0.06
20.891 -0.07 0.015 0.00
20.817 -0.05 0.020 0.00
Relaxed:
P1; a 5.537, b 9.591, c 25.086, α 90.0, β 90.0, γ 90.0
Al 0.830 0.824 0.517
Al 0.330 0.657 0.998
Al 0.830 0.823 0.133
Al 0.331 0.657 0.382
Al 0.330 0.324 0.517
Al 0.830 0.157 0.998
Al 0.330 0.323 0.133
Al 0.830 0.157 0.382
As 0.331 0.657 0.518
As 0.830 0.823 0.997
As 0.330 0.657 0.134
As 0.830 0.824 0.381
As 0.830 0.157 0.518
As 0.330 0.323 0.997
As 0.830 0.157 0.134
As 0.330 0.324 0.381
Xe 0.330 0.322 0.757
Xe 0.330 0.990 0.872
Xe 0.831 0.491 0.643
Xe 0.830 0.826 0.757
Xe 0.830 0.491 0.872
Xe 0.330 0.990 0.643
Xe 0.330 0.990 0.258
Xe 0.830 0.490 0.258
O 0.331 0.657 0.452
O 0.330 0.990 0.041
O 0.829 0.824 0.064
O 0.585 0.742 0.974
O 0.074 0.742 0.974
O 0.830 0.986 0.974
O 0.575 0.739 0.541
O 0.086 0.739 0.541
O 0.331 0.494 0.541
O 0.831 0.491 0.474
O 0.330 0.657 0.067
O 0.330 0.991 0.425
O 0.830 0.824 0.448
O 0.586 0.742 0.358
O 0.075 0.742 0.358
O 0.831 0.987 0.358
O 0.574 0.738 0.157
O 0.085 0.738 0.157
O 0.330 0.494 0.157
O 0.830 0.490 0.089
O 0.830 0.157 0.452
O 0.830 0.490 0.041
O 0.330 0.323 0.064
O 0.086 0.242 0.974
O 0.574 0.242 0.974
O 0.329 0.486 0.974
O 0.074 0.239 0.541
O 0.586 0.238 0.541
O 0.831 0.994 0.541
O 0.330 0.991 0.474
O 0.830 0.157 0.067
O 0.831 0.491 0.425
O 0.331 0.324 0.448
O 0.086 0.242 0.358
O 0.575 0.242 0.358
O 0.330 0.487 0.358
O 0.074 0.238 0.157
O 0.585 0.238 0.157
O 0.830 0.994 0.157
O 0.330 0.990 0.089
Al has 4 O at 1.73–1.74 Å; As has 4 O at 1.67 Å; O–O contacts of 1.21 Å.
By those neighbours, no two Al share an anion; no two As share an anion; no two Xe share an anion. All the bonds between cations and anions together form isolated groups and sheets.

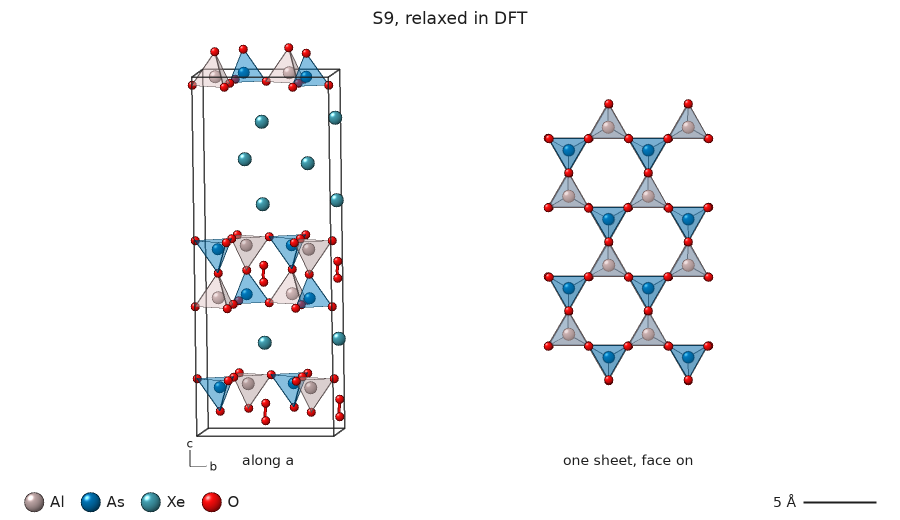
S9, relaxed in DFT, seen along a (left) and as one sheet, face on (right), with its conventional cell outlined. Polyhedra are drawn round Al and As.

Volume 20.82 Å³/atom. Energy +1.0 meV/atom above DFT's lowest, where the learned potential had +0.8 above its own lowest of these.
On the final k-mesh, 4×3×1, the largest force is 0.018 eV/Å.
The gap is 2.36 eV, and the smallest direct one 2.38 eV.
The valence top lies at k = (0.250, 0.000, 0.000) in the calculated cell's axes in the up spin, and is 98% Xe p, 3-fold degenerate or nearly so. Its inverse masses along x, y and z, as a mean over those bands, are 0.11, 0.06 and 0.00 per electron mass.
The conduction bottom lies at k = (0.000, 0.000, 0.000) in the calculated cell's axes in the down spin, and is 98% O p, 2-fold degenerate or nearly so. Its inverse masses along x, y and z, as a mean over those bands, are 0.07, 0.10 and -0.01 per electron mass.
The net moment's size is 8.00 μB for the 64 atoms, with O 0.00 to 0.86 in the atoms' spheres.
The relaxation and the bands in r²SCAN+rVV10 took 17922 s on 16 CPU cores (Intel(R) Xeon(R) Processor).
The density of states per eV and atom, smeared by 0.1 eV, against the energy in eV from the valence top. An orbital's share counts only what lies in the atoms' spheres. Energies with no states are left out. Columns: total, O p, As s, As p, As d, Xe p, up, down.
-8.0: 0.07 0.06 0.00 0.00 0.00 0.00 0.07 0.00
-7.8: 0.51 0.40 0.00 0.00 0.00 0.00 0.51 0.00
-7.6: 0.30 0.24 0.00 0.00 0.00 0.00 0.30 0.00
-7.4: 0.07 0.06 0.00 0.00 0.00 0.00 0.07 0.00
-7.2: 0.07 0.04 0.00 0.02 0.00 0.00 0.04 0.04
-7.0: 0.31 0.17 0.00 0.07 0.01 0.00 0.15 0.16
-6.8: 0.23 0.13 0.00 0.05 0.00 0.00 0.11 0.11
-6.6: 0.25 0.19 0.00 0.01 0.00 0.00 0.02 0.23
-6.4: 0.13 0.09 0.00 0.01 0.00 0.00 0.02 0.11
-6.2: 0.15 0.09 0.00 0.03 0.00 0.00 0.08 0.07
-6.0: 0.34 0.20 0.00 0.08 0.01 0.00 0.16 0.18
-5.8: 0.82 0.49 0.00 0.19 0.01 0.00 0.35 0.47
-5.6: 0.57 0.35 0.00 0.10 0.01 0.00 0.21 0.36
-5.4: 0.53 0.35 0.00 0.07 0.00 0.00 0.16 0.37
-5.2: 0.55 0.34 0.00 0.12 0.01 0.00 0.29 0.25
-5.0: 0.67 0.42 0.00 0.15 0.01 0.00 0.26 0.41
-4.8: 0.07 0.05 0.00 0.02 0.00 0.00 0.01 0.06
-3.6: 0.01 0.00 0.00 0.00 0.00 0.00 0.00 0.00
-3.4: 0.32 0.19 0.00 0.00 0.02 0.00 0.20 0.12
-3.2: 0.78 0.47 0.00 0.01 0.04 0.00 0.40 0.37
-3.0: 0.62 0.37 0.00 0.01 0.03 0.00 0.28 0.34
-2.8: 0.17 0.10 0.00 0.00 0.01 0.00 0.07 0.11
-2.6: 0.30 0.18 0.00 0.00 0.02 0.01 0.17 0.13
-2.4: 0.57 0.36 0.00 0.00 0.03 0.01 0.29 0.28
-2.2: 0.53 0.35 0.00 0.00 0.03 0.01 0.31 0.23
-2.0: 1.76 1.19 0.00 0.01 0.10 0.02 0.90 0.86
-1.8: 1.17 0.80 0.00 0.01 0.07 0.02 0.51 0.66
-1.6: 0.47 0.33 0.00 0.00 0.01 0.01 0.24 0.23
-1.4: 0.89 0.64 0.00 0.00 0.02 0.01 0.45 0.45
-1.2: 0.69 0.50 0.00 0.00 0.01 0.01 0.36 0.33
-1.0: 1.21 0.82 0.00 0.00 0.01 0.09 0.65 0.57
-0.8: 1.47 0.76 0.00 0.00 0.01 0.33 0.95 0.52
-0.6: 0.64 0.23 0.00 0.00 0.00 0.23 0.35 0.29
-0.4: 1.21 0.09 0.00 0.00 0.00 0.75 0.60 0.61
-0.2: 0.93 0.04 0.00 0.00 0.00 0.62 0.47 0.46
0.0: 0.59 0.01 0.00 0.00 0.00 0.42 0.30 0.30
0.2: 0.04 0.00 0.00 0.00 0.00 0.03 0.02 0.02
2.2: 0.06 0.05 0.00 0.00 0.00 0.00 0.00 0.06
2.4: 0.49 0.37 0.00 0.00 0.00 0.00 0.00 0.49
2.6: 0.08 0.06 0.00 0.00 0.00 0.00 0.00 0.08
4.6: 0.02 0.00 0.00 0.00 0.00 0.00 0.01 0.01
4.8: 0.02 0.00 0.00 0.00 0.00 0.00 0.01 0.01
5.0: 0.05 0.01 0.01 0.00 0.00 0.00 0.02 0.02
5.2: 0.05 0.01 0.01 0.00 0.00 0.00 0.03 0.03
5.4: 0.10 0.02 0.02 0.00 0.00 0.00 0.05 0.05
5.6: 0.08 0.02 0.02 0.00 0.00 0.00 0.04 0.04
5.8: 0.10 0.03 0.02 0.00 0.00 0.00 0.05 0.05
6.0: 0.27 0.08 0.05 0.00 0.00 0.00 0.14 0.13
6.2: 0.19 0.06 0.04 0.00 0.00 0.00 0.09 0.10
6.4: 0.28 0.10 0.06 0.00 0.00 0.00 0.14 0.13
6.6: 0.10 0.03 0.02 0.00 0.00 0.00 0.04 0.06
7.2: 0.01 0.00 0.00 0.00 0.00 0.00 0.01 0.01
7.4: 0.01 0.00 0.00 0.00 0.00 0.00 0.01 0.01
7.6: 0.03 0.00 0.00 0.00 0.00 0.00 0.02 0.01
7.8: 0.06 0.00 0.00 0.00 0.00 0.00 0.03 0.03
8.0: 0.17 0.01 0.00 0.02 0.00 0.00 0.10 0.07
8.2: 0.43 0.04 0.01 0.05 0.01 0.01 0.23 0.20
8.4: 0.44 0.04 0.00 0.04 0.01 0.01 0.22 0.22
8.6: 0.50 0.04 0.01 0.04 0.01 0.01 0.26 0.24
8.8: 0.52 0.05 0.01 0.04 0.01 0.01 0.28 0.24
9.0: 0.55 0.07 0.00 0.05 0.02 0.01 0.31 0.25
9.2: 0.55 0.07 0.01 0.06 0.03 0.01 0.26 0.30
9.4: 0.71 0.11 0.01 0.09 0.04 0.01 0.37 0.33
9.6: 0.80 0.12 0.01 0.10 0.05 0.01 0.39 0.41
9.8: 0.65 0.11 0.01 0.09 0.04 0.01 0.31 0.33
10.0: 0.66 0.11 0.01 0.09 0.04 0.01 0.33 0.33
10.2: 0.52 0.07 0.01 0.06 0.03 0.01 0.24 0.28
10.4: 0.45 0.04 0.01 0.04 0.02 0.01 0.21 0.24
10.6: 0.52 0.04 0.00 0.04 0.02 0.01 0.26 0.26

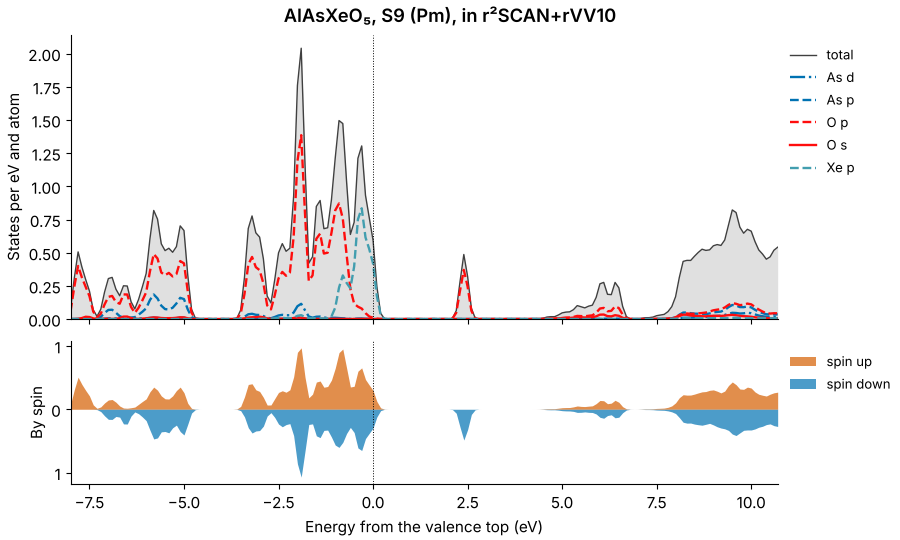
Density of states of S9, smeared by 0.1 eV. The gap on the k-mesh is 2.36 eV. The valence top has most weight on Xe p, and the conduction bottom on O p. No bands along a path were calculated for this cell of 64 atoms.
